# The electronic structure of TaBi6SbF40, state by state (part 2 of 2)

The nominal charges in TaBi6SbF40 are Ta +5, Bi +5, Sb +5 and F -1. A search with a learned interatomic potential found its low states, of which a few were chosen to stand for the rest. The states were relaxed in DFT (VASP 6.6.1, r²SCAN+rVV10, PAW, a cutoff of 600 eV, no spin-orbit coupling and no U), keeping their symmetry. They were picked by the potential's energies, as the lowest states of the close polymorphs and of some unlike ones, with samples of the orderings, so some low states are left out. The relaxations used a coarser k-mesh than the final energies and bands. A structure is given by its space group, its conventional cell in Å and degrees, and one atom of each site, with its Wyckoff position and fractional coordinates. Wave vectors and meshes refer to the primitive cell that was calculated, which isn't always the one printed. An atom's neighbours are those within 1.2 times the distance of its nearest, with each distance scaled by the two atoms' covalent radii, and any within the sum of those radii.

F2-1, one ordering of polymorph F2, has 48 atoms in the cell that was calculated.
Its relaxation, from the learned potential's structure, with the volume in Å³/atom, the pressure in GPa, the largest force in eV/Å and the energy in meV/atom above the last step's:
14.271 +3.44 0.776 +7.83
13.987 +3.92 0.796 +7.47
13.907 +0.27 0.111 +0.79
13.951 -0.46 0.180 +1.09
13.963 -0.09 0.087 +0.27
13.946 -0.16 0.117 +0.32
13.932 -0.11 0.044 +0.12
13.906 +0.02 0.074 +0.33
13.912 -0.04 0.030 0.00
Relaxed:
P1; a 7.591, b 9.812, c 10.032, α 70.8, β 83.9, γ 71.2
Ta 0.743 0.064 0.500
Bi 0.310 0.758 0.748
Bi 0.313 0.087 0.254
Bi 0.863 0.782 0.001
Bi 0.311 0.255 0.745
Bi 0.748 0.561 0.502
Bi 0.307 0.584 0.256
Sb 0.880 0.279 0.001
F 0.695 0.267 0.390
F 0.095 0.847 0.881
F 0.695 0.885 0.611
F 0.302 0.054 0.868
F 0.907 0.064 0.621
F 0.906 0.982 0.378
F 0.115 0.174 0.373
F 0.500 0.752 0.871
F 0.116 0.769 0.626
F 0.523 0.078 0.382
F 0.307 0.964 0.629
F 0.521 0.159 0.617
F 0.905 0.655 0.879
F 0.697 0.962 0.868
F 0.310 0.291 0.132
F 0.713 0.196 0.125
F 0.311 0.883 0.373
F 0.912 0.387 0.113
F 0.092 0.109 0.117
F 0.496 0.998 0.129
F 0.710 0.772 0.382
F 0.092 0.341 0.885
F 0.710 0.369 0.621
F 0.306 0.555 0.869
F 0.916 0.565 0.636
F 0.916 0.473 0.368
F 0.112 0.670 0.377
F 0.495 0.252 0.870
F 0.113 0.269 0.625
F 0.515 0.577 0.386
F 0.310 0.461 0.629
F 0.518 0.661 0.619
F 0.908 0.155 0.889
F 0.711 0.445 0.880
F 0.301 0.790 0.135
F 0.692 0.690 0.132
F 0.308 0.379 0.375
F 0.905 0.889 0.123
F 0.095 0.602 0.120
F 0.498 0.495 0.134
Ta has 6 F at 1.83–2.09 Å; Bi has 6 F at 1.96–2.19 Å; Sb has 6 F at 1.86–2.03 Å.
By those neighbours, no two Ta share an anion; the Bi polyhedra share corners with one another and form isolated groups and chains; no two Sb share an anion. All the bonds between cations and anions together form chains.

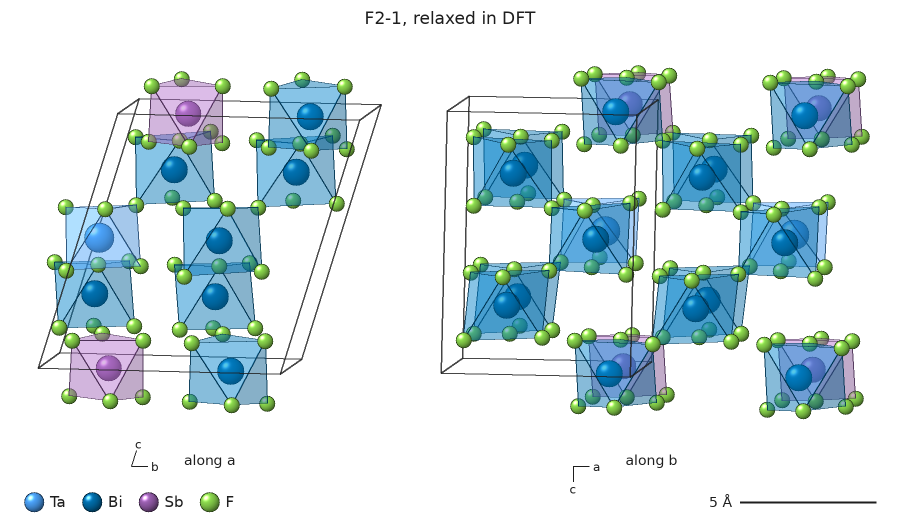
F2-1, relaxed in DFT, seen along a (left) and along b (right), with its conventional cell outlined. Polyhedra are drawn round Ta, Bi and Sb.

Volume 13.91 Å³/atom. Energy +1.1 meV/atom above DFT's lowest, where the learned potential had +1.9 above its own lowest of these.
On the final k-mesh, 3×3×3, the largest force is 0.029 eV/Å.
The gap is 2.78 eV, and the smallest direct one 2.79 eV.
The valence top lies at k = (0.333, 0.333, 0.000) in the calculated cell's axes, and is 100% F p. Its inverse masses along x, y and z are 0.03, 0.06 and 0.06 per electron mass.
The conduction bottom lies at k = (0.000, 0.000, 0.000) in the calculated cell's axes, and is 56% F p, 35% Bi s and 4% F s. Its inverse masses along x, y and z are 0.97, 0.81 and 0.99 per electron mass.
The relaxation and the bands in r²SCAN+rVV10 took 9301 s on 16 CPU cores (AMD EPYC).
In our DFT code, on that code's own k-mesh, r²SCAN without rVV10 gives a gap of 2.81 eV and the hybrid with 38.6% exact exchange 6.61 eV. That share is 1/ε∞, with ε∞ = 2.59 from r²SCAN's linear response for F1-1, since this one's own ε∞ wasn't calculated. Adding the shift gives 6.59 eV.
The density of states per eV and atom, smeared by 0.1 eV, against the energy in eV from the valence top. An orbital's share counts only what lies in the atoms' spheres. Energies with no states are left out. Columns: total, F p, Sb s, Ta d, Bi s, Bi p.
-8.0: 0.32 0.10 0.00 0.00 0.14 0.00
-7.8: 0.17 0.05 0.00 0.00 0.08 0.00
-7.6: 0.09 0.03 0.00 0.00 0.04 0.00
-7.4: 0.07 0.02 0.00 0.00 0.04 0.00
-7.2: 0.13 0.04 0.00 0.00 0.07 0.00
-7.0: 0.09 0.03 0.00 0.00 0.04 0.00
-6.8: 0.17 0.07 0.04 0.00 0.01 0.00
-6.6: 0.03 0.01 0.01 0.00 0.00 0.00
-5.0: 0.11 0.07 0.00 0.00 0.00 0.01
-4.8: 0.12 0.08 0.00 0.01 0.00 0.01
-4.6: 0.26 0.17 0.01 0.01 0.00 0.02
-4.4: 0.28 0.18 0.00 0.00 0.01 0.04
-4.2: 0.06 0.04 0.00 0.00 0.00 0.01
-4.0: 0.03 0.02 0.00 0.00 0.00 0.00
-3.8: 0.30 0.20 0.00 0.01 0.01 0.01
-3.6: 0.46 0.31 0.00 0.01 0.00 0.03
-3.4: 0.81 0.54 0.00 0.02 0.00 0.07
-3.2: 0.95 0.64 0.00 0.02 0.00 0.10
-3.0: 1.02 0.70 0.00 0.03 0.00 0.10
-2.8: 0.51 0.35 0.00 0.02 0.00 0.04
-2.6: 0.40 0.29 0.00 0.01 0.00 0.02
-2.4: 0.56 0.41 0.00 0.00 0.00 0.02
-2.2: 0.84 0.63 0.00 0.00 0.00 0.01
-2.0: 0.97 0.74 0.00 0.00 0.00 0.01
-1.8: 0.89 0.69 0.00 0.00 0.00 0.01
-1.6: 1.02 0.79 0.00 0.00 0.00 0.01
-1.4: 1.39 1.09 0.00 0.00 0.00 0.01
-1.2: 1.52 1.21 0.00 0.00 0.00 0.01
-1.0: 1.62 1.31 0.00 0.00 0.00 0.01
-0.8: 1.81 1.48 0.00 0.00 0.00 0.00
-0.6: 2.25 1.86 0.00 0.00 0.00 0.00
-0.4: 2.67 2.25 0.00 0.00 0.00 0.00
-0.2: 2.00 1.70 0.00 0.00 0.00 0.00
0.0: 0.66 0.57 0.00 0.00 0.00 0.00
0.2: 0.03 0.03 0.00 0.00 0.00 0.00
2.8: 0.02 0.01 0.00 0.00 0.01 0.00
3.0: 0.10 0.05 0.00 0.00 0.03 0.00
3.2: 0.12 0.07 0.00 0.00 0.04 0.00
3.4: 0.17 0.10 0.00 0.00 0.06 0.00
3.6: 0.29 0.16 0.00 0.00 0.11 0.00
3.8: 0.18 0.11 0.00 0.00 0.07 0.00
4.0: 0.15 0.08 0.00 0.00 0.06 0.00
4.2: 0.16 0.09 0.00 0.00 0.06 0.00
4.4: 0.06 0.04 0.00 0.00 0.03 0.00
6.2: 0.11 0.05 0.03 0.00 0.00 0.00
6.4: 0.14 0.05 0.03 0.04 0.00 0.00
6.6: 0.15 0.03 0.00 0.10 0.00 0.00
6.8: 0.09 0.02 0.00 0.06 0.00 0.00
7.0: 0.26 0.05 0.00 0.18 0.00 0.00
7.2: 0.07 0.01 0.00 0.05 0.00 0.00
9.0: 0.14 0.02 0.00 0.01 0.00 0.06
9.2: 0.39 0.07 0.00 0.02 0.00 0.16
9.4: 0.26 0.05 0.00 0.01 0.00 0.11
9.6: 0.04 0.01 0.00 0.00 0.00 0.02
10.0: 0.03 0.01 0.00 0.00 0.00 0.01
10.2: 0.15 0.03 0.00 0.00 0.00 0.06
10.4: 0.22 0.04 0.00 0.00 0.00 0.07
10.6: 0.36 0.06 0.00 0.01 0.00 0.11
10.8: 0.42 0.08 0.00 0.01 0.00 0.13
11.0: 0.51 0.10 0.00 0.04 0.00 0.15
11.2: 0.51 0.10 0.00 0.04 0.00 0.16
11.4: 0.54 0.11 0.00 0.03 0.00 0.18
11.6: 0.42 0.09 0.00 0.03 0.00 0.13
11.8: 0.29 0.06 0.00 0.03 0.00 0.07
12.0: 0.21 0.05 0.00 0.02 0.00 0.03
12.2: 0.21 0.04 0.00 0.01 0.00 0.02
12.4: 0.12 0.02 0.00 0.00 0.00 0.01
12.6: 0.12 0.02 0.00 0.00 0.00 0.02
12.8: 0.06 0.01 0.00 0.00 0.00 0.01
13.2: 0.01 0.00 0.00 0.00 0.00 0.00
13.4: 0.09 0.01 0.00 0.00 0.00 0.01
13.6: 0.10 0.01 0.00 0.00 0.00 0.01
13.8: 0.06 0.01 0.00 0.00 0.00 0.00
14.0: 0.10 0.01 0.00 0.00 0.00 0.01

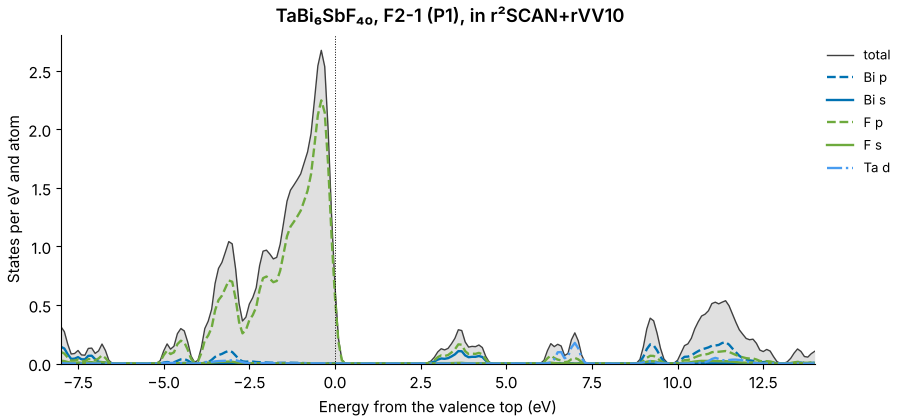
Density of states of F2-1, smeared by 0.1 eV. The gap on the k-mesh is 2.78 eV. The valence top has most weight on F p, and the conduction bottom on F p. No bands along a path were calculated for this cell of 48 atoms.

F2-20, an ordering of polymorph F2, has 48 atoms in the cell that was calculated.
Relaxed:
P1; a 7.557, b 9.820, c 9.975, α 71.4, β 83.7, γ 71.1
Ta 0.312 0.256 0.745
Bi 0.307 0.760 0.747
Bi 0.749 0.063 0.499
Bi 0.308 0.084 0.252
Bi 0.861 0.782 0.003
Bi 0.307 0.584 0.256
Bi 0.865 0.281 0.995
Sb 0.734 0.565 0.501
F 0.705 0.273 0.381
F 0.094 0.847 0.883
F 0.705 0.876 0.622
F 0.302 0.066 0.860
F 0.913 0.072 0.633
F 0.917 0.970 0.366
F 0.109 0.171 0.375
F 0.500 0.755 0.866
F 0.111 0.771 0.625
F 0.514 0.079 0.385
F 0.311 0.961 0.626
F 0.512 0.168 0.625
F 0.905 0.653 0.880
F 0.693 0.959 0.871
F 0.302 0.288 0.132
F 0.696 0.191 0.132
F 0.312 0.880 0.373
F 0.910 0.391 0.115
F 0.096 0.102 0.116
F 0.499 0.994 0.128
F 0.704 0.762 0.387
F 0.103 0.339 0.871
F 0.705 0.382 0.615
F 0.303 0.560 0.870
F 0.900 0.569 0.623
F 0.903 0.480 0.377
F 0.116 0.672 0.381
F 0.483 0.255 0.869
F 0.125 0.269 0.629
F 0.521 0.574 0.389
F 0.307 0.454 0.639
F 0.519 0.660 0.614
F 0.901 0.150 0.877
F 0.696 0.460 0.867
F 0.303 0.787 0.134
F 0.690 0.688 0.134
F 0.310 0.380 0.376
F 0.904 0.890 0.125
F 0.093 0.601 0.123
F 0.499 0.494 0.133
Ta has 6 F at 1.87–2.03 Å; Bi has 6 F at 1.95–2.23 Å; Sb has 6 F at 1.86–2.02 Å.
By those neighbours, no two Ta share an anion; the Bi polyhedra share corners with one another and form isolated groups; no two Sb share an anion. All the bonds between cations and anions together form chains.
Volume 13.83 Å³/atom. Energy +10.0 meV/atom above DFT's lowest, where the learned potential had +11.0 above its own lowest of these.
On the final k-mesh, 3×3×3, the largest force is 0.043 eV/Å.
The gap is 2.43 eV, and direct to within 0.005 eV.
The valence top lies at k = (0.000, 0.000, 0.333) in the calculated cell's axes, and is 100% F p. Its inverse masses along x, y and z are 0.01, 0.03 and 0.01 per electron mass.
The conduction bottom lies at k = (0.000, 0.000, 0.000) in the calculated cell's axes, and is 55% F p, 35% Bi s and 5% F s. Its inverse masses along x, y and z are 1.00, 0.89 and 1.01 per electron mass.
The relaxation and the bands in r²SCAN+rVV10 took 5896 s on 16 CPU cores (AMD EPYC).
In our DFT code, on that code's own k-mesh, r²SCAN without rVV10 gives a gap of 2.45 eV and the hybrid with 38.6% exact exchange 6.36 eV. That share is 1/ε∞, with ε∞ = 2.59 from r²SCAN's linear response for F1-1, since this one's own ε∞ wasn't calculated. Adding the shift gives 6.34 eV.

F2-6, an ordering of polymorph F2, has 48 atoms in the cell that was calculated.
Its relaxation, from the learned potential's structure, with the volume in Å³/atom, the pressure in GPa, the largest force in eV/Å and the energy in meV/atom above the last step's:
14.268 +3.48 0.778 +7.84
13.985 +3.94 0.794 +7.52
13.901 +0.36 0.121 +0.50
13.994 -0.28 0.124 +0.82
14.008 -0.18 0.060 +0.15
13.941 -0.16 0.087 +0.20
13.884 -0.06 0.032 0.00
Relaxed:
P1; a 7.581, b 9.811, c 10.010, α 71.1, β 84.0, γ 71.1
Ta 0.865 0.283 0.999
Bi 0.307 0.760 0.747
Bi 0.748 0.063 0.499
Bi 0.305 0.086 0.252
Bi 0.862 0.784 0.002
Bi 0.304 0.259 0.747
Bi 0.306 0.585 0.256
Sb 0.732 0.564 0.502
F 0.710 0.272 0.377
F 0.097 0.846 0.883
F 0.711 0.872 0.620
F 0.306 0.055 0.867
F 0.916 0.069 0.633
F 0.915 0.975 0.365
F 0.113 0.172 0.376
F 0.503 0.750 0.867
F 0.113 0.772 0.624
F 0.517 0.077 0.382
F 0.316 0.961 0.625
F 0.518 0.166 0.616
F 0.905 0.655 0.880
F 0.695 0.963 0.869
F 0.306 0.290 0.133
F 0.703 0.199 0.121
F 0.308 0.881 0.371
F 0.916 0.385 0.112
F 0.091 0.110 0.116
F 0.498 0.997 0.130
F 0.703 0.763 0.387
F 0.087 0.344 0.880
F 0.704 0.381 0.617
F 0.304 0.558 0.868
F 0.899 0.566 0.624
F 0.900 0.479 0.380
F 0.115 0.674 0.378
F 0.490 0.256 0.872
F 0.114 0.265 0.624
F 0.520 0.575 0.389
F 0.303 0.464 0.630
F 0.520 0.659 0.616
F 0.915 0.154 0.889
F 0.701 0.448 0.879
F 0.305 0.788 0.133
F 0.691 0.690 0.132
F 0.312 0.380 0.377
F 0.905 0.891 0.123
F 0.092 0.602 0.123
F 0.496 0.495 0.134
Ta has 6 F at 1.83–2.10 Å; Bi has 6 F at 1.96–2.18 Å; Sb has 6 F at 1.86–2.02 Å.
By those neighbours, no two Ta share an anion; the Bi polyhedra share corners with one another and form isolated groups; no two Sb share an anion. All the bonds between cations and anions together form chains.

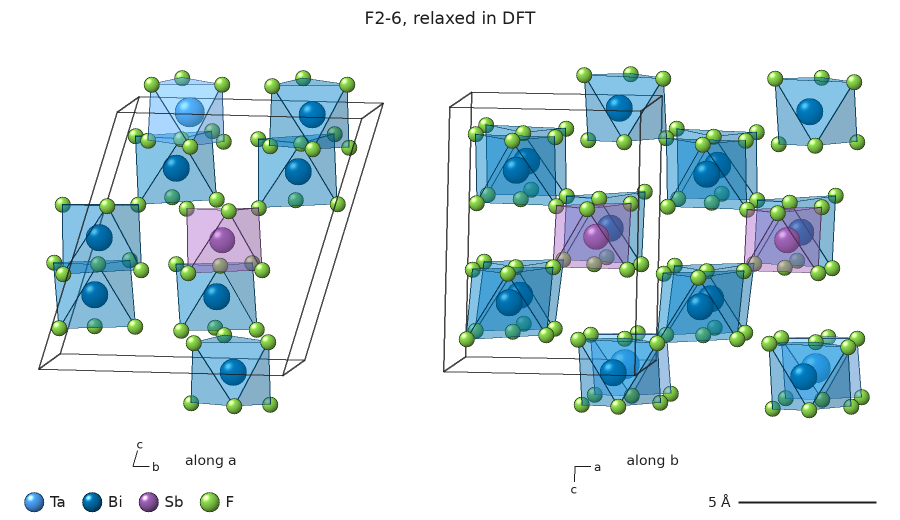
F2-6, relaxed in DFT, seen along a (left) and along b (right), with its conventional cell outlined. Polyhedra are drawn round Ta, Bi and Sb.

Volume 13.88 Å³/atom. Energy +1.9 meV/atom above DFT's lowest, where the learned potential had +2.4 above its own lowest of these.
On the final k-mesh, 3×3×3, the largest force is 0.040 eV/Å.
The gap is 2.75 eV, and the smallest direct one 2.76 eV.
The valence top lies at k = (-0.333, 0.000, 0.333) in the calculated cell's axes, and is 99% F p. Its inverse masses along x, y and z are 0.02, 0.04 and 0.00 per electron mass.
The conduction bottom lies at k = (0.000, 0.000, 0.000) in the calculated cell's axes, and is 56% F p, 35% Bi s and 5% F s. Its inverse masses along x, y and z are 0.95, 0.87 and 1.01 per electron mass.
The relaxation and the bands in r²SCAN+rVV10 took 7068 s on 16 CPU cores (AMD EPYC).
In our DFT code, on that code's own k-mesh, r²SCAN without rVV10 gives a gap of 2.78 eV and the hybrid with 38.6% exact exchange 6.57 eV. That share is 1/ε∞, with ε∞ = 2.59 from r²SCAN's linear response for F1-1, since this one's own ε∞ wasn't calculated. Adding the shift gives 6.55 eV.
The density of states per eV and atom, smeared by 0.1 eV, against the energy in eV from the valence top. An orbital's share counts only what lies in the atoms' spheres. Energies with no states are left out. Columns: total, F p, Sb s, Sb p, Ta d, Bi s, Bi p.
-8.0: 0.10 0.03 0.00 0.00 0.00 0.04 0.00
-7.8: 0.25 0.08 0.00 0.00 0.00 0.12 0.00
-7.6: 0.14 0.04 0.00 0.00 0.00 0.07 0.00
-7.4: 0.11 0.03 0.00 0.00 0.00 0.06 0.00
-7.2: 0.12 0.04 0.00 0.00 0.00 0.06 0.00
-7.0: 0.01 0.00 0.00 0.00 0.00 0.00 0.00
-6.8: 0.09 0.04 0.02 0.00 0.00 0.01 0.00
-6.6: 0.11 0.04 0.02 0.00 0.00 0.02 0.00
-5.0: 0.03 0.02 0.00 0.00 0.00 0.00 0.00
-4.8: 0.19 0.13 0.00 0.01 0.00 0.00 0.02
-4.6: 0.39 0.25 0.00 0.01 0.01 0.00 0.04
-4.4: 0.22 0.14 0.00 0.01 0.00 0.00 0.02
-4.2: 0.01 0.00 0.00 0.00 0.00 0.00 0.00
-3.8: 0.17 0.11 0.00 0.01 0.00 0.00 0.01
-3.6: 0.74 0.49 0.00 0.02 0.03 0.01 0.05
-3.4: 0.77 0.52 0.00 0.01 0.02 0.00 0.07
-3.2: 1.03 0.70 0.00 0.01 0.02 0.00 0.11
-3.0: 0.76 0.52 0.00 0.00 0.02 0.00 0.07
-2.8: 0.54 0.37 0.00 0.00 0.02 0.00 0.04
-2.6: 0.58 0.42 0.00 0.00 0.01 0.00 0.02
-2.4: 0.66 0.49 0.00 0.00 0.00 0.00 0.02
-2.2: 0.71 0.53 0.00 0.00 0.00 0.00 0.01
-2.0: 0.90 0.69 0.00 0.00 0.00 0.00 0.01
-1.8: 1.00 0.78 0.00 0.00 0.00 0.00 0.01
-1.6: 1.14 0.88 0.00 0.00 0.00 0.00 0.01
-1.4: 1.28 1.01 0.00 0.00 0.00 0.00 0.01
-1.2: 1.57 1.25 0.00 0.00 0.00 0.00 0.01
-1.0: 1.64 1.32 0.00 0.00 0.00 0.00 0.00
-0.8: 1.85 1.51 0.00 0.00 0.00 0.00 0.00
-0.6: 2.23 1.85 0.00 0.00 0.00 0.00 0.00
-0.4: 2.66 2.24 0.00 0.00 0.00 0.00 0.00
-0.2: 1.92 1.63 0.00 0.00 0.00 0.00 0.00
0.0: 0.56 0.48 0.00 0.00 0.00 0.00 0.00
0.2: 0.03 0.02 0.00 0.00 0.00 0.00 0.00
2.8: 0.03 0.01 0.00 0.00 0.00 0.01 0.00
3.0: 0.11 0.06 0.00 0.00 0.00 0.04 0.00
3.2: 0.21 0.12 0.00 0.00 0.00 0.07 0.00
3.4: 0.10 0.06 0.00 0.00 0.00 0.04 0.00
3.6: 0.15 0.09 0.00 0.00 0.00 0.06 0.00
3.8: 0.29 0.17 0.00 0.00 0.00 0.11 0.00
4.0: 0.20 0.11 0.00 0.00 0.00 0.08 0.00
4.2: 0.15 0.08 0.00 0.00 0.00 0.06 0.00
4.4: 0.01 0.01 0.00 0.00 0.00 0.00 0.00
6.2: 0.12 0.05 0.04 0.00 0.00 0.00 0.00
6.4: 0.11 0.04 0.03 0.00 0.02 0.00 0.00
6.6: 0.17 0.03 0.00 0.00 0.11 0.00 0.00
6.8: 0.07 0.01 0.00 0.00 0.05 0.00 0.00
7.0: 0.23 0.04 0.00 0.00 0.16 0.00 0.00
7.2: 0.13 0.02 0.00 0.00 0.08 0.00 0.00
9.0: 0.13 0.02 0.00 0.00 0.00 0.00 0.05
9.2: 0.41 0.07 0.00 0.01 0.01 0.00 0.17
9.4: 0.26 0.05 0.00 0.00 0.01 0.00 0.11
9.6: 0.03 0.01 0.00 0.00 0.00 0.00 0.01
10.0: 0.01 0.00 0.00 0.00 0.00 0.00 0.00
10.2: 0.18 0.03 0.00 0.00 0.01 0.00 0.06
10.4: 0.29 0.05 0.00 0.00 0.02 0.00 0.09
10.6: 0.38 0.07 0.00 0.00 0.02 0.00 0.11
10.8: 0.45 0.08 0.00 0.00 0.02 0.00 0.14
11.0: 0.49 0.09 0.00 0.00 0.02 0.00 0.16
11.2: 0.51 0.10 0.00 0.01 0.03 0.00 0.17
11.4: 0.45 0.09 0.00 0.01 0.02 0.00 0.15
11.6: 0.36 0.07 0.00 0.01 0.04 0.00 0.11
11.8: 0.27 0.06 0.00 0.01 0.05 0.00 0.06
12.0: 0.22 0.05 0.00 0.05 0.01 0.00 0.03
12.2: 0.27 0.06 0.00 0.06 0.00 0.00 0.03
12.4: 0.12 0.02 0.00 0.02 0.00 0.00 0.02
12.6: 0.14 0.02 0.00 0.02 0.00 0.00 0.02
12.8: 0.06 0.01 0.00 0.01 0.00 0.00 0.01
13.2: 0.03 0.00 0.00 0.00 0.00 0.00 0.00
13.4: 0.07 0.01 0.00 0.00 0.00 0.00 0.01
13.6: 0.09 0.01 0.00 0.00 0.00 0.00 0.01
13.8: 0.07 0.01 0.00 0.00 0.00 0.00 0.01
14.0: 0.12 0.01 0.00 0.00 0.00 0.00 0.01

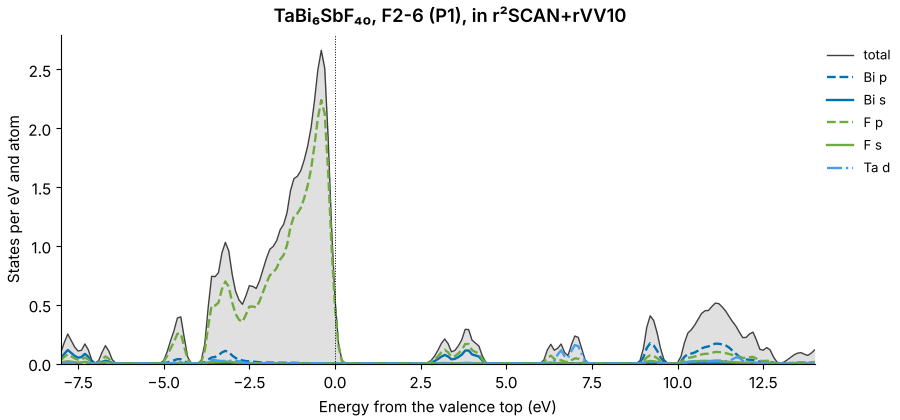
Density of states of F2-6, smeared by 0.1 eV. The gap on the k-mesh is 2.75 eV. The valence top has most weight on F p, and the conduction bottom on F p. No bands along a path were calculated for this cell of 48 atoms.

F2-8, an ordering of polymorph F2, has 48 atoms in the cell that was calculated.
Relaxed:
P1; a 7.552, b 9.830, c 10.011, α 71.0, β 84.4, γ 71.1
Ta 0.869 0.283 0.003
Bi 0.305 0.761 0.745
Bi 0.742 0.063 0.499
Bi 0.859 0.785 0.999
Bi 0.306 0.259 0.749
Bi 0.750 0.561 0.502
Bi 0.305 0.584 0.255
Sb 0.305 0.088 0.253
F 0.704 0.272 0.376
F 0.092 0.847 0.880
F 0.703 0.873 0.619
F 0.308 0.055 0.868
F 0.914 0.069 0.629
F 0.908 0.974 0.365
F 0.124 0.168 0.371
F 0.498 0.751 0.870
F 0.110 0.773 0.621
F 0.508 0.075 0.375
F 0.309 0.964 0.628
F 0.512 0.166 0.614
F 0.898 0.656 0.878
F 0.694 0.965 0.865
F 0.308 0.281 0.142
F 0.708 0.198 0.125
F 0.307 0.893 0.364
F 0.918 0.388 0.113
F 0.099 0.110 0.128
F 0.483 0.004 0.135
F 0.711 0.770 0.382
F 0.093 0.342 0.886
F 0.709 0.371 0.623
F 0.301 0.559 0.866
F 0.915 0.565 0.639
F 0.914 0.470 0.368
F 0.110 0.672 0.376
F 0.496 0.256 0.872
F 0.108 0.271 0.628
F 0.515 0.578 0.385
F 0.309 0.462 0.629
F 0.517 0.663 0.618
F 0.923 0.151 0.897
F 0.703 0.445 0.881
F 0.299 0.788 0.131
F 0.688 0.693 0.130
F 0.308 0.381 0.376
F 0.900 0.893 0.121
F 0.090 0.603 0.119
F 0.495 0.494 0.133
Ta has 6 F at 1.83–2.14 Å; Bi has 6 F at 1.96–2.21 Å; Sb has 6 F at 1.87–2.01 Å.
By those neighbours, no two Ta share an anion; the Bi polyhedra share corners with one another and form isolated groups and chains; no two Sb share an anion. All the bonds between cations and anions together form chains.
Volume 13.85 Å³/atom. Energy +2.2 meV/atom above DFT's lowest, where the learned potential had +2.7 above its own lowest of these.
On the final k-mesh, 3×3×3, the largest force is 0.034 eV/Å.
The gap is 2.54 eV, and the smallest direct one 2.54 eV.
The valence top lies at k = (-0.333, 0.000, 0.333) in the calculated cell's axes, and is 100% F p. Its inverse masses along x, y and z are 0.02, 0.02 and 0.02 per electron mass.
The conduction bottom lies at k = (0.000, 0.000, 0.000) in the calculated cell's axes, and is 56% F p, 35% Bi s and 5% F s. Its inverse masses along x, y and z are 0.98, 0.88 and 0.93 per electron mass.
The relaxation and the bands in r²SCAN+rVV10 took 5478 s on 16 CPU cores (AMD EPYC).
In our DFT code, on that code's own k-mesh, r²SCAN without rVV10 gives a gap of 2.56 eV and the hybrid with 38.6% exact exchange 6.51 eV. That share is 1/ε∞, with ε∞ = 2.59 from r²SCAN's linear response for F1-1, since this one's own ε∞ wasn't calculated. Adding the shift gives 6.48 eV.

F3-1, one ordering of polymorph F3, has 48 atoms in the cell that was calculated.
Its relaxation, from the learned potential's structure, with the volume in Å³/atom, the pressure in GPa, the largest force in eV/Å and the energy in meV/atom above the last step's:
14.262 +3.52 0.770 +8.00
13.979 +3.99 0.795 +7.60
13.913 +0.27 0.133 +0.80
13.932 -0.31 0.151 +0.71
13.930 -0.12 0.111 +0.41
13.899 +0.08 0.074 +0.29
13.836 +0.13 0.061 +0.14
13.898 -0.15 0.075 +0.24
13.911 -0.09 0.043 +0.01
13.890 -0.04 0.029 0.00
Relaxed:
P1; a 7.647, b 9.822, c 10.302, α 66.7, β 77.5, γ 70.6
Ta 0.272 0.260 0.002
Bi 0.682 0.392 0.249
Bi 0.263 0.763 0.001
Bi 0.733 0.916 0.755
Bi 0.198 0.406 0.496
Bi 0.731 0.415 0.755
Bi 0.200 0.908 0.496
Sb 0.667 0.897 0.245
F 0.336 0.134 0.893
F 0.671 0.283 0.129
F 0.300 0.355 0.118
F 0.618 0.015 0.359
F 0.070 0.669 0.129
F 0.126 0.430 0.879
F 0.913 0.742 0.878
F 0.435 0.323 0.367
F 0.879 0.480 0.122
F 0.829 0.206 0.386
F 0.510 0.829 0.884
F 0.028 0.419 0.371
F 0.473 0.577 0.124
F 0.219 0.615 0.377
F 0.760 0.296 0.633
F 0.360 0.393 0.628
F 0.717 0.036 0.873
F 0.174 0.199 0.618
F 0.967 0.994 0.625
F 0.563 0.093 0.628
F 0.319 0.636 0.883
F 0.657 0.790 0.134
F 0.276 0.870 0.123
F 0.618 0.517 0.370
F 0.087 0.178 0.119
F 0.117 0.949 0.864
F 0.911 0.242 0.878
F 0.439 0.829 0.359
F 0.857 0.977 0.127
F 0.813 0.724 0.373
F 0.506 0.329 0.885
F 0.036 0.922 0.366
F 0.475 0.073 0.126
F 0.224 0.117 0.377
F 0.765 0.798 0.631
F 0.369 0.891 0.624
F 0.713 0.536 0.874
F 0.177 0.700 0.614
F 0.963 0.494 0.625
F 0.562 0.592 0.628
Ta has 6 F at 1.83–2.13 Å; Bi has 6 F at 1.96–2.17 Å; Sb has 6 F at 1.86–2.03 Å.
By those neighbours, no two Ta share an anion; the Bi polyhedra share corners with one another and form isolated groups; no two Sb share an anion. All the bonds between cations and anions together form chains.

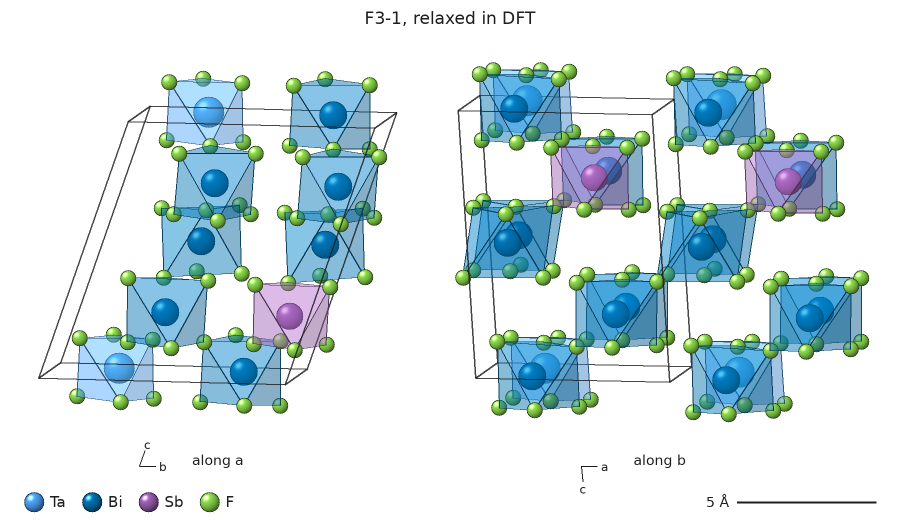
F3-1, relaxed in DFT, seen along a (left) and along b (right), with its conventional cell outlined. Polyhedra are drawn round Ta, Bi and Sb.

Volume 13.89 Å³/atom. Energy +1.7 meV/atom above DFT's lowest, where the learned potential had +2.8 above its own lowest of these.
On the final k-mesh, 3×3×3, the largest force is 0.032 eV/Å.
The gap is 2.73 eV, and the smallest direct one 2.74 eV.
The valence top lies at k = (0.333, 0.333, 0.000) in the calculated cell's axes, and is 100% F p. Its inverse masses along x, y and z are 0.06, 0.03 and 0.04 per electron mass.
The conduction bottom lies at k = (0.000, 0.000, 0.000) in the calculated cell's axes, and is 56% F p, 35% Bi s and 4% F s. Its inverse masses along x, y and z are 0.90, 0.79 and 0.95 per electron mass.
The relaxation and the bands in r²SCAN+rVV10 took 9655 s on 16 CPU cores (AMD EPYC).
In our DFT code, on that code's own k-mesh, r²SCAN without rVV10 gives a gap of 2.76 eV and the hybrid with 38.6% exact exchange 6.56 eV. That share is 1/ε∞, with ε∞ = 2.59 from r²SCAN's linear response for F1-1, since this one's own ε∞ wasn't calculated. Adding the shift gives 6.53 eV.
The density of states per eV and atom, smeared by 0.1 eV, against the energy in eV from the valence top. An orbital's share counts only what lies in the atoms' spheres. Energies with no states are left out. Columns: total, F p, Sb p, Ta d, Bi s, Bi p.
-8.0: 0.19 0.06 0.00 0.00 0.09 0.00
-7.8: 0.17 0.06 0.00 0.00 0.08 0.00
-7.6: 0.11 0.03 0.00 0.00 0.05 0.00
-7.4: 0.15 0.05 0.00 0.00 0.07 0.00
-7.2: 0.17 0.05 0.00 0.00 0.08 0.00
-7.0: 0.11 0.04 0.00 0.00 0.02 0.00
-6.8: 0.11 0.04 0.00 0.00 0.02 0.00
-5.0: 0.04 0.03 0.00 0.00 0.00 0.00
-4.8: 0.32 0.22 0.01 0.01 0.00 0.03
-4.6: 0.13 0.08 0.01 0.00 0.00 0.01
-4.4: 0.13 0.09 0.01 0.00 0.00 0.01
-4.2: 0.16 0.10 0.00 0.00 0.00 0.02
-4.0: 0.39 0.26 0.01 0.01 0.01 0.04
-3.8: 0.13 0.08 0.01 0.00 0.00 0.01
-3.6: 0.39 0.26 0.01 0.01 0.00 0.02
-3.4: 0.75 0.50 0.01 0.03 0.00 0.07
-3.2: 0.92 0.62 0.01 0.02 0.00 0.09
-3.0: 0.98 0.67 0.01 0.03 0.00 0.09
-2.8: 0.54 0.38 0.00 0.02 0.00 0.04
-2.6: 0.35 0.25 0.00 0.01 0.00 0.02
-2.4: 0.67 0.49 0.00 0.00 0.00 0.02
-2.2: 0.89 0.67 0.00 0.00 0.00 0.01
-2.0: 1.00 0.77 0.00 0.00 0.00 0.01
-1.8: 0.87 0.68 0.00 0.00 0.00 0.01
-1.6: 1.01 0.79 0.00 0.00 0.00 0.01
-1.4: 1.31 1.02 0.00 0.00 0.00 0.01
-1.2: 1.52 1.21 0.00 0.00 0.00 0.01
-1.0: 1.61 1.30 0.00 0.00 0.00 0.00
-0.8: 1.76 1.44 0.00 0.00 0.00 0.00
-0.6: 2.25 1.87 0.00 0.00 0.00 0.00
-0.4: 2.67 2.24 0.00 0.00 0.00 0.00
-0.2: 1.99 1.69 0.00 0.00 0.00 0.00
0.0: 0.72 0.62 0.00 0.00 0.00 0.00
0.2: 0.04 0.03 0.00 0.00 0.00 0.00
2.8: 0.05 0.02 0.00 0.00 0.02 0.00
3.0: 0.13 0.07 0.00 0.00 0.05 0.00
3.2: 0.05 0.03 0.00 0.00 0.02 0.00
3.4: 0.15 0.08 0.00 0.00 0.05 0.00
3.6: 0.25 0.14 0.00 0.00 0.09 0.00
3.8: 0.19 0.11 0.00 0.00 0.07 0.00
4.0: 0.17 0.10 0.00 0.00 0.07 0.00
4.2: 0.22 0.13 0.00 0.00 0.09 0.00
4.4: 0.03 0.02 0.00 0.00 0.01 0.00
6.0: 0.02 0.01 0.00 0.00 0.00 0.00
6.2: 0.17 0.06 0.00 0.02 0.00 0.00
6.4: 0.14 0.03 0.00 0.07 0.00 0.00
6.6: 0.09 0.02 0.00 0.05 0.00 0.00
6.8: 0.15 0.03 0.00 0.10 0.00 0.00
7.0: 0.22 0.04 0.00 0.15 0.00 0.00
7.2: 0.04 0.01 0.00 0.03 0.00 0.00
8.8: 0.13 0.02 0.00 0.00 0.00 0.06
9.0: 0.27 0.04 0.00 0.01 0.00 0.12
9.2: 0.01 0.00 0.00 0.00 0.00 0.01
9.6: 0.08 0.01 0.00 0.00 0.00 0.03
9.8: 0.20 0.04 0.00 0.01 0.00 0.08
10.0: 0.27 0.05 0.00 0.02 0.00 0.10
10.2: 0.21 0.04 0.01 0.03 0.00 0.05
10.4: 0.14 0.03 0.01 0.02 0.00 0.03
10.6: 0.36 0.07 0.00 0.01 0.00 0.10
10.8: 0.45 0.08 0.00 0.01 0.00 0.14
11.0: 0.49 0.09 0.00 0.01 0.00 0.17
11.2: 0.50 0.10 0.00 0.01 0.00 0.18
11.4: 0.46 0.09 0.00 0.01 0.00 0.16
11.6: 0.39 0.08 0.01 0.04 0.00 0.12
11.8: 0.23 0.05 0.02 0.03 0.00 0.06
12.0: 0.22 0.05 0.05 0.02 0.00 0.03
12.2: 0.24 0.05 0.05 0.01 0.00 0.02
12.4: 0.15 0.03 0.03 0.00 0.00 0.01
12.6: 0.12 0.02 0.01 0.00 0.00 0.01
12.8: 0.05 0.01 0.00 0.00 0.00 0.01
13.2: 0.01 0.00 0.00 0.00 0.00 0.00
13.4: 0.09 0.01 0.00 0.00 0.00 0.01
13.6: 0.11 0.01 0.00 0.00 0.00 0.01
13.8: 0.05 0.01 0.00 0.00 0.00 0.00
14.0: 0.09 0.01 0.00 0.00 0.00 0.01

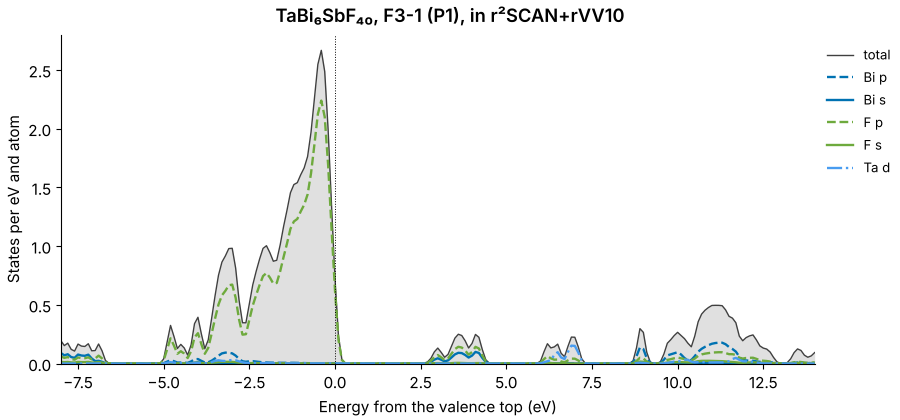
Density of states of F3-1, smeared by 0.1 eV. The gap on the k-mesh is 2.73 eV. The valence top has most weight on F p, and the conduction bottom on F p. No bands along a path were calculated for this cell of 48 atoms.

F3-20, an ordering of polymorph F3, has 48 atoms in the cell that was calculated.
Relaxed:
P1; a 7.593, b 9.846, c 10.309, α 66.6, β 77.2, γ 70.4
Ta 0.731 0.414 0.756
Bi 0.684 0.390 0.249
Bi 0.262 0.763 0.002
Bi 0.736 0.916 0.755
Bi 0.194 0.404 0.498
Bi 0.264 0.262 0.000
Bi 0.205 0.906 0.497
Sb 0.674 0.894 0.245
F 0.328 0.136 0.881
F 0.668 0.283 0.128
F 0.290 0.365 0.121
F 0.622 0.014 0.357
F 0.070 0.668 0.133
F 0.122 0.450 0.863
F 0.917 0.743 0.878
F 0.432 0.323 0.366
F 0.883 0.476 0.119
F 0.827 0.204 0.388
F 0.511 0.830 0.885
F 0.023 0.417 0.373
F 0.474 0.577 0.125
F 0.215 0.613 0.380
F 0.759 0.295 0.645
F 0.359 0.392 0.628
F 0.716 0.035 0.875
F 0.173 0.197 0.619
F 0.970 0.995 0.625
F 0.564 0.093 0.629
F 0.318 0.636 0.884
F 0.663 0.787 0.134
F 0.278 0.872 0.121
F 0.620 0.515 0.370
F 0.071 0.169 0.132
F 0.117 0.949 0.864
F 0.917 0.259 0.869
F 0.444 0.827 0.358
F 0.864 0.975 0.126
F 0.819 0.722 0.374
F 0.521 0.334 0.878
F 0.037 0.917 0.371
F 0.481 0.071 0.124
F 0.229 0.114 0.376
F 0.771 0.798 0.632
F 0.375 0.891 0.624
F 0.711 0.533 0.866
F 0.184 0.698 0.618
F 0.950 0.488 0.629
F 0.579 0.584 0.629
Ta has 6 F at 1.87–2.03 Å; Bi has 6 F at 1.96–2.24 Å; Sb has 6 F at 1.86–2.03 Å.
By those neighbours, no two Ta share an anion; the Bi polyhedra share corners with one another and form isolated groups; no two Sb share an anion. All the bonds between cations and anions together form chains.
Volume 13.81 Å³/atom. Energy +10.0 meV/atom above DFT's lowest, where the learned potential had +11.4 above its own lowest of these.
On the final k-mesh, 3×3×3, the largest force is 0.027 eV/Å.
The gap is 2.48 eV, and direct to within 0.005 eV.
The valence top lies at k = (0.333, 0.000, 0.000) in the calculated cell's axes, and is 100% F p. Its inverse masses along x, y and z are 0.02, 0.02 and 0.01 per electron mass.
The conduction bottom lies at k = (0.000, 0.000, 0.000) in the calculated cell's axes, and is 55% F p, 34% Bi s and 5% F s. Its inverse masses along x, y and z are 0.93, 0.86 and 0.95 per electron mass.
The relaxation and the bands in r²SCAN+rVV10 took 6720 s on 16 CPU cores (AMD EPYC).
In our DFT code, on that code's own k-mesh, r²SCAN without rVV10 gives a gap of 2.50 eV and the hybrid with 38.6% exact exchange 6.41 eV. That share is 1/ε∞, with ε∞ = 2.59 from r²SCAN's linear response for F1-1, since this one's own ε∞ wasn't calculated. Adding the shift gives 6.39 eV.

F3-4, an ordering of polymorph F3, has 48 atoms in the cell that was calculated.
Its relaxation, from the learned potential's structure, with the volume in Å³/atom, the pressure in GPa, the largest force in eV/Å and the energy in meV/atom above the last step's:
14.245 +3.49 0.796 +8.05
13.962 +3.96 0.817 +7.65
13.896 +0.26 0.127 +0.71
13.935 -0.19 0.067 +0.28
13.911 -0.12 0.121 +0.45
13.883 +0.01 0.045 +0.05
13.847 +0.05 0.044 +0.04
13.879 -0.13 0.030 0.00
Relaxed:
P1; a 7.640, b 9.825, c 10.303, α 66.6, β 77.4, γ 70.5
Ta 0.268 0.760 0.003
Bi 0.683 0.394 0.246
Bi 0.729 0.915 0.756
Bi 0.200 0.407 0.494
Bi 0.263 0.264 0.000
Bi 0.734 0.417 0.753
Bi 0.199 0.908 0.497
Sb 0.668 0.895 0.247
F 0.321 0.134 0.884
F 0.666 0.287 0.125
F 0.283 0.366 0.123
F 0.618 0.016 0.359
F 0.084 0.677 0.119
F 0.117 0.449 0.864
F 0.908 0.741 0.878
F 0.434 0.324 0.363
F 0.880 0.481 0.118
F 0.825 0.208 0.385
F 0.502 0.833 0.885
F 0.029 0.422 0.368
F 0.472 0.581 0.123
F 0.222 0.615 0.375
F 0.762 0.297 0.633
F 0.363 0.392 0.626
F 0.716 0.036 0.872
F 0.172 0.201 0.616
F 0.965 0.992 0.627
F 0.561 0.093 0.628
F 0.334 0.637 0.892
F 0.662 0.788 0.135
F 0.289 0.862 0.116
F 0.619 0.517 0.368
F 0.070 0.171 0.130
F 0.123 0.930 0.878
F 0.917 0.245 0.875
F 0.440 0.828 0.361
F 0.859 0.975 0.129
F 0.814 0.723 0.375
F 0.511 0.328 0.885
F 0.035 0.918 0.369
F 0.478 0.071 0.126
F 0.223 0.116 0.377
F 0.760 0.796 0.632
F 0.365 0.893 0.626
F 0.716 0.537 0.873
F 0.179 0.699 0.616
F 0.963 0.498 0.620
F 0.563 0.593 0.627
Ta has 6 F at 1.83–2.09 Å; Bi has 6 F at 1.96–2.21 Å; Sb has 6 F at 1.86–2.03 Å.
By those neighbours, no two Ta share an anion; the Bi polyhedra share corners with one another and form isolated groups; no two Sb share an anion. All the bonds between cations and anions together form chains.

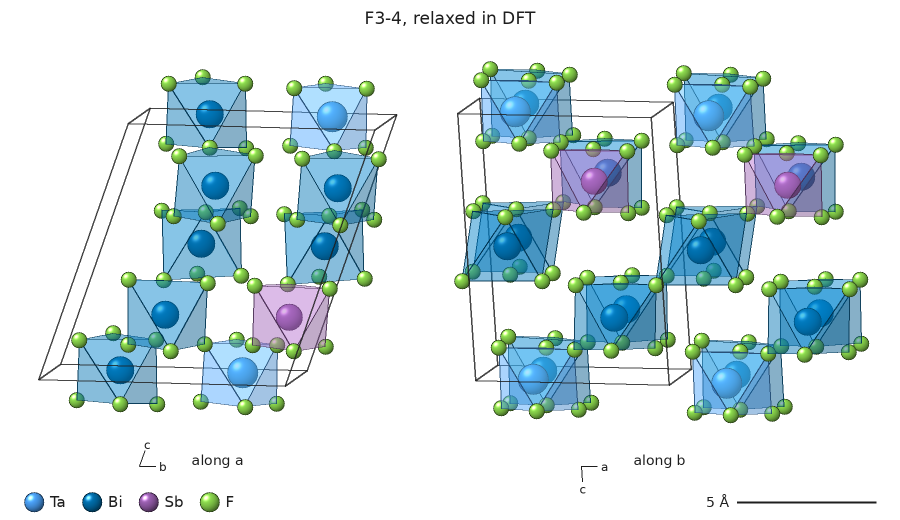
F3-4, relaxed in DFT, seen along a (left) and along b (right), with its conventional cell outlined. Polyhedra are drawn round Ta, Bi and Sb.

Volume 13.88 Å³/atom. Energy +1.7 meV/atom above DFT's lowest, where the learned potential had +3.0 above its own lowest of these.
On the final k-mesh, 3×3×3, the largest force is 0.030 eV/Å.
The gap is 2.78 eV, and the smallest direct one 2.80 eV.
The valence top lies at k = (-0.333, 0.333, 0.333) in the calculated cell's axes, and is 99% F p. Its inverse masses along x, y and z are 0.10, 0.02 and 0.03 per electron mass.
The conduction bottom lies at k = (0.000, 0.000, 0.000) in the calculated cell's axes, and is 56% F p, 34% Bi s and 5% F s. Its inverse masses along x, y and z are 0.94, 0.79 and 0.94 per electron mass.
The relaxation and the bands in r²SCAN+rVV10 took 6910 s on 16 CPU cores (AMD EPYC).
In our DFT code, on that code's own k-mesh, r²SCAN without rVV10 gives a gap of 2.80 eV and the hybrid with 38.6% exact exchange 6.61 eV. That share is 1/ε∞, with ε∞ = 2.59 from r²SCAN's linear response for F1-1, since this one's own ε∞ wasn't calculated. Adding the shift gives 6.58 eV.
The density of states per eV and atom, smeared by 0.1 eV, against the energy in eV from the valence top. An orbital's share counts only what lies in the atoms' spheres. Energies with no states are left out. Columns: total, F p, Sb p, Ta d, Bi s, Bi p.
-8.0: 0.13 0.04 0.00 0.00 0.06 0.00
-7.8: 0.20 0.06 0.00 0.00 0.09 0.00
-7.6: 0.20 0.06 0.00 0.00 0.09 0.00
-7.4: 0.14 0.04 0.00 0.00 0.07 0.00
-7.2: 0.08 0.02 0.00 0.00 0.04 0.00
-6.8: 0.08 0.03 0.00 0.00 0.01 0.00
-6.6: 0.12 0.05 0.00 0.00 0.02 0.00
-5.0: 0.03 0.02 0.00 0.00 0.00 0.00
-4.8: 0.19 0.13 0.00 0.01 0.00 0.02
-4.6: 0.20 0.13 0.00 0.00 0.00 0.03
-4.4: 0.30 0.20 0.01 0.01 0.01 0.02
-4.2: 0.22 0.14 0.01 0.01 0.00 0.01
-4.0: 0.19 0.12 0.01 0.00 0.00 0.01
-3.8: 0.17 0.11 0.00 0.00 0.00 0.02
-3.6: 0.35 0.23 0.01 0.01 0.00 0.03
-3.4: 0.73 0.49 0.01 0.02 0.00 0.07
-3.2: 0.90 0.61 0.01 0.02 0.00 0.09
-3.0: 0.91 0.62 0.00 0.03 0.00 0.08
-2.8: 0.62 0.43 0.00 0.03 0.00 0.04
-2.6: 0.43 0.31 0.00 0.01 0.00 0.02
-2.4: 0.66 0.49 0.00 0.01 0.00 0.02
-2.2: 0.83 0.62 0.00 0.00 0.00 0.01
-2.0: 0.96 0.74 0.00 0.00 0.00 0.01
-1.8: 0.93 0.72 0.00 0.00 0.00 0.01
-1.6: 1.09 0.85 0.00 0.00 0.00 0.01
-1.4: 1.29 1.01 0.00 0.00 0.00 0.01
-1.2: 1.53 1.22 0.00 0.00 0.00 0.01
-1.0: 1.61 1.30 0.00 0.00 0.00 0.00
-0.8: 1.74 1.42 0.00 0.00 0.00 0.00
-0.6: 2.24 1.86 0.00 0.00 0.00 0.00
-0.4: 2.73 2.30 0.00 0.00 0.00 0.00
-0.2: 1.95 1.66 0.00 0.00 0.00 0.00
0.0: 0.71 0.61 0.00 0.00 0.00 0.00
0.2: 0.04 0.03 0.00 0.00 0.00 0.00
2.8: 0.03 0.01 0.00 0.00 0.01 0.00
3.0: 0.12 0.07 0.00 0.00 0.04 0.00
3.2: 0.13 0.07 0.00 0.00 0.04 0.00
3.4: 0.21 0.12 0.00 0.00 0.08 0.00
3.6: 0.18 0.11 0.00 0.00 0.07 0.00
3.8: 0.21 0.12 0.00 0.00 0.08 0.00
4.0: 0.21 0.12 0.00 0.00 0.08 0.00
4.2: 0.15 0.09 0.00 0.00 0.06 0.00
4.4: 0.01 0.01 0.00 0.00 0.00 0.00
6.2: 0.06 0.03 0.00 0.00 0.00 0.00
6.4: 0.16 0.06 0.00 0.01 0.00 0.00
6.6: 0.17 0.03 0.00 0.11 0.00 0.00
6.8: 0.06 0.01 0.00 0.04 0.00 0.00
7.0: 0.26 0.05 0.00 0.18 0.00 0.00
7.2: 0.12 0.02 0.00 0.08 0.00 0.00
8.8: 0.14 0.02 0.00 0.00 0.00 0.06
9.0: 0.27 0.04 0.00 0.01 0.00 0.12
9.2: 0.01 0.00 0.00 0.00 0.00 0.01
9.6: 0.09 0.02 0.00 0.00 0.00 0.04
9.8: 0.24 0.04 0.00 0.02 0.00 0.09
10.0: 0.29 0.06 0.01 0.02 0.00 0.10
10.2: 0.19 0.04 0.01 0.01 0.00 0.07
10.4: 0.14 0.03 0.00 0.00 0.00 0.04
10.6: 0.32 0.06 0.00 0.01 0.00 0.10
10.8: 0.43 0.08 0.00 0.01 0.00 0.14
11.0: 0.44 0.08 0.00 0.01 0.00 0.15
11.2: 0.46 0.09 0.01 0.01 0.00 0.16
11.4: 0.53 0.11 0.01 0.04 0.00 0.18
11.6: 0.38 0.08 0.01 0.04 0.00 0.12
11.8: 0.28 0.06 0.03 0.04 0.00 0.05
12.0: 0.21 0.04 0.03 0.03 0.00 0.03
12.2: 0.24 0.05 0.06 0.01 0.00 0.02
12.4: 0.13 0.03 0.03 0.00 0.00 0.01
12.6: 0.10 0.02 0.01 0.00 0.00 0.01
12.8: 0.08 0.01 0.01 0.00 0.00 0.01
13.0: 0.01 0.00 0.00 0.00 0.00 0.00
13.2: 0.01 0.00 0.00 0.00 0.00 0.00
13.4: 0.08 0.01 0.00 0.00 0.00 0.00
13.6: 0.12 0.01 0.00 0.00 0.01 0.01
13.8: 0.06 0.01 0.00 0.00 0.00 0.00
14.0: 0.08 0.01 0.00 0.00 0.00 0.01

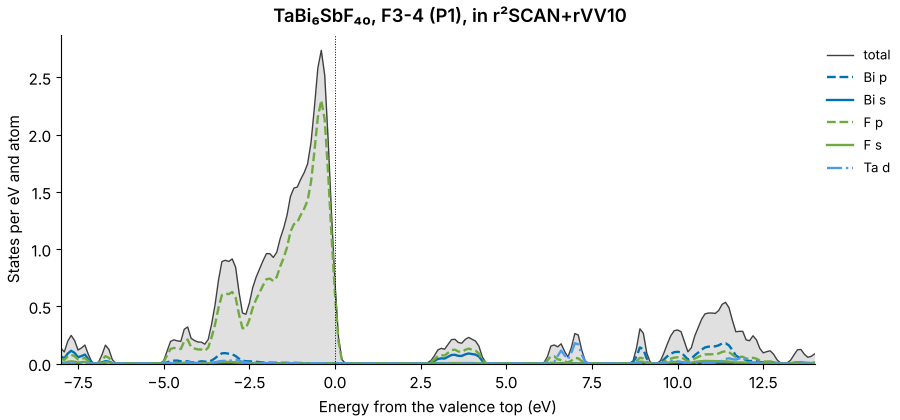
Density of states of F3-4, smeared by 0.1 eV. The gap on the k-mesh is 2.78 eV. The valence top has most weight on F p, and the conduction bottom on F p. No bands along a path were calculated for this cell of 48 atoms.

F3-9, an ordering of polymorph F3, has 48 atoms in the cell that was calculated.
Relaxed:
P1; a 7.638, b 9.816, c 10.287, α 66.8, β 77.6, γ 70.8
Ta 0.267 0.261 0.002
Bi 0.680 0.394 0.249
Bi 0.732 0.915 0.756
Bi 0.195 0.408 0.497
Bi 0.680 0.896 0.246
Bi 0.727 0.415 0.756
Bi 0.199 0.906 0.497
Sb 0.276 0.760 0.002
F 0.330 0.138 0.891
F 0.666 0.286 0.129
F 0.294 0.360 0.116
F 0.617 0.022 0.367
F 0.088 0.677 0.121
F 0.124 0.431 0.877
F 0.906 0.739 0.880
F 0.433 0.327 0.365
F 0.876 0.484 0.120
F 0.825 0.210 0.387
F 0.503 0.827 0.888
F 0.030 0.419 0.367
F 0.468 0.584 0.120
F 0.218 0.617 0.379
F 0.759 0.297 0.631
F 0.362 0.393 0.626
F 0.716 0.035 0.875
F 0.172 0.200 0.617
F 0.964 0.994 0.627
F 0.557 0.091 0.633
F 0.322 0.640 0.889
F 0.666 0.784 0.129
F 0.286 0.865 0.115
F 0.615 0.523 0.367
F 0.080 0.181 0.120
F 0.128 0.931 0.875
F 0.907 0.242 0.878
F 0.434 0.825 0.365
F 0.875 0.987 0.119
F 0.825 0.711 0.385
F 0.502 0.331 0.885
F 0.032 0.919 0.369
F 0.469 0.080 0.123
F 0.218 0.116 0.377
F 0.761 0.798 0.631
F 0.366 0.894 0.625
F 0.716 0.536 0.873
F 0.173 0.700 0.619
F 0.961 0.494 0.626
F 0.558 0.592 0.630
Ta has 6 F at 1.83–2.09 Å; Bi has 6 F at 1.96–2.20 Å; Sb has 6 F at 1.86–2.02 Å.
By those neighbours, no two Ta share an anion; the Bi polyhedra share corners with one another and form isolated groups; no two Sb share an anion. All the bonds between cations and anions together form chains.
Volume 13.88 Å³/atom. Energy +2.0 meV/atom above DFT's lowest, where the learned potential had +3.3 above its own lowest of these.
On the final k-mesh, 3×3×3, the largest force is 0.030 eV/Å.
The gap is 2.82 eV, and the smallest direct one 2.83 eV.
The valence top lies at k = (-0.333, 0.333, 0.333) in the calculated cell's axes, and is 100% F p. Its inverse masses along x, y and z are 0.10, 0.01 and 0.03 per electron mass.
The conduction bottom lies at k = (0.000, 0.000, 0.000) in the calculated cell's axes, and is 56% F p, 34% Bi s and 5% F s. Its inverse masses along x, y and z are 0.94, 0.88 and 0.93 per electron mass.
The relaxation and the bands in r²SCAN+rVV10 took 5457 s on 16 CPU cores (AMD EPYC).
In our DFT code, on that code's own k-mesh, r²SCAN without rVV10 gives a gap of 2.84 eV and the hybrid with 38.6% exact exchange 6.66 eV. That share is 1/ε∞, with ε∞ = 2.59 from r²SCAN's linear response for F1-1, since this one's own ε∞ wasn't calculated. Adding the shift gives 6.63 eV.

S100, an ordered state, has 48 atoms in the cell that was calculated.
Relaxed:
P1; a 8.536, b 8.984, c 10.833, α 103.0, β 100.8, γ 108.8
Ta 0.702 0.685 0.932
Bi 0.301 0.318 0.070
Bi 0.199 0.677 0.431
Bi 0.706 0.812 0.387
Bi 0.791 0.183 0.111
Bi 0.803 0.320 0.568
Bi 0.295 0.185 0.612
Sb 0.191 0.817 0.889
F 0.534 0.366 0.045
F 0.966 0.623 0.458
F 0.944 0.891 0.374
F 0.556 0.103 0.130
F 0.622 0.570 0.306
F 0.878 0.426 0.190
F 0.797 0.538 0.644
F 0.698 0.478 0.859
F 0.725 0.186 0.930
F 0.767 0.806 0.569
F 0.103 0.849 0.731
F 0.402 0.153 0.776
F 0.824 0.709 0.103
F 0.696 0.308 0.387
F 0.144 0.735 0.269
F 0.348 0.254 0.229
F 0.230 0.054 0.971
F 0.266 0.935 0.527
F 0.038 0.216 0.072
F 0.459 0.781 0.420
F 0.037 0.374 0.545
F 0.486 0.625 0.957
F 0.415 0.879 0.875
F 0.060 0.108 0.630
F 0.119 0.589 0.814
F 0.381 0.427 0.689
F 0.307 0.542 0.144
F 0.197 0.457 0.350
F 0.231 0.186 0.430
F 0.252 0.810 0.061
F 0.606 0.847 0.223
F 0.900 0.147 0.272
F 0.312 0.687 0.609
F 0.197 0.309 0.889
F 0.656 0.745 0.781
F 0.856 0.268 0.733
F 0.737 0.062 0.475
F 0.759 0.933 0.020
F 0.541 0.216 0.575
F 0.956 0.781 0.915
Ta has 6 F at 1.84–2.12 Å; Bi has 6 F at 1.95–2.19 Å; Sb has 6 F at 1.85–2.01 Å.
By those neighbours, no two Ta share an anion; the Bi polyhedra share corners with one another and form isolated groups; no two Sb share an anion. All the bonds between cations and anions together form isolated groups.
Volume 15.31 Å³/atom. Energy +15.6 meV/atom above DFT's lowest, where the learned potential had +8.5 above its own lowest of these.
On the final k-mesh, 3×3×3, the largest force is 0.028 eV/Å.
The gap is 2.68 eV, and the smallest direct one 2.72 eV.
The valence top lies at k = (-0.333, -0.333, 0.333) in the calculated cell's axes, and is 99% F p. Its inverse masses along x, y and z are 0.04, 0.15 and 0.12 per electron mass.
The conduction bottom lies at k = (0.000, 0.000, 0.000) in the calculated cell's axes, and is 55% F p, 35% Bi s and 4% F s. Its inverse masses along x, y and z are 0.93, 0.97 and 0.73 per electron mass.
The relaxation and the bands in r²SCAN+rVV10 took 7726 s on 16 CPU cores (AMD EPYC).
In our DFT code, on that code's own k-mesh, r²SCAN without rVV10 gives a gap of 2.70 eV and the hybrid with 38.6% exact exchange 6.62 eV. That share is 1/ε∞, with ε∞ = 2.59 from r²SCAN's linear response for F1-1, since this one's own ε∞ wasn't calculated. Adding the shift gives 6.60 eV.

S104, an ordered state, has 48 atoms in the cell that was calculated.
Relaxed:
P1; a 7.501, b 9.002, c 11.963, α 71.7, β 74.6, γ 88.8
Ta 0.729 0.490 0.695
Bi 0.269 0.758 0.060
Bi 0.185 0.390 0.921
Bi 0.264 0.258 0.562
Bi 0.814 0.358 0.327
Bi 0.180 0.894 0.418
Bi 0.733 0.987 0.188
Sb 0.808 0.844 0.831
F 0.344 0.438 0.601
F 0.968 0.540 0.593
F 0.813 0.996 0.906
F 0.006 0.213 0.665
F 0.619 0.650 0.602
F 0.292 0.763 0.542
F 0.874 0.192 0.461
F 0.216 0.892 0.910
F 0.933 0.360 0.031
F 0.667 0.325 0.651
F 0.188 0.230 0.839
F 0.046 0.887 0.725
F 0.378 0.095 0.667
F 0.695 0.969 0.717
F 0.133 0.560 0.786
F 0.799 0.374 0.834
F 0.471 0.456 0.817
F 0.764 0.669 0.770
F 0.247 0.580 0.980
F 0.549 0.773 0.937
F 0.346 0.939 0.099
F 0.992 0.038 0.084
F 0.804 0.520 0.407
F 0.007 0.710 0.158
F 0.627 0.149 0.077
F 0.302 0.264 0.044
F 0.881 0.689 0.953
F 0.193 0.394 0.419
F 0.926 0.863 0.526
F 0.654 0.803 0.153
F 0.183 0.734 0.336
F 0.069 0.390 0.219
F 0.375 0.594 0.169
F 0.698 0.481 0.202
F 0.124 0.065 0.285
F 0.805 0.856 0.332
F 0.463 0.965 0.315
F 0.758 0.166 0.268
F 0.234 0.080 0.482
F 0.532 0.284 0.432
Ta has 6 F at 1.83–2.13 Å; Bi has 6 F at 1.95–2.20 Å; Sb has 6 F at 1.86–2.01 Å.
By those neighbours, no two Ta share an anion; the Bi polyhedra share corners with one another and form isolated groups; no two Sb share an anion. All the bonds between cations and anions together form isolated groups.
Volume 15.36 Å³/atom. Energy +15.8 meV/atom above DFT's lowest, where the learned potential had +8.6 above its own lowest of these.
On the final k-mesh, 3×3×2, the largest force is 0.024 eV/Å.
The gap is 2.65 eV, and the smallest direct one 2.67 eV.
The valence top lies at k = (0.000, 0.333, 0.500) in the calculated cell's axes, and is 99% F p. Its inverse masses along x, y and z are 0.04, 0.09 and 0.09 per electron mass.
The conduction bottom lies at k = (0.000, 0.000, 0.000) in the calculated cell's axes, and is 55% F p, 35% Bi s and 4% F s. Its inverse masses along x, y and z are 0.85, 1.04 and 0.69 per electron mass.
The relaxation and the bands in r²SCAN+rVV10 took 4228 s on 16 CPU cores (AMD EPYC).
In our DFT code, on that code's own k-mesh, r²SCAN without rVV10 gives a gap of 2.68 eV and the hybrid with 38.6% exact exchange 6.62 eV. That share is 1/ε∞, with ε∞ = 2.59 from r²SCAN's linear response for F1-1, since this one's own ε∞ wasn't calculated. Adding the shift gives 6.60 eV.

S107, an ordered state of polymorph S100, has 48 atoms in the cell that was calculated.
Relaxed:
P1; a 8.539, b 8.993, c 10.847, α 103.1, β 100.7, γ 108.9
Ta 0.794 0.313 0.564
Bi 0.306 0.323 0.069
Bi 0.195 0.679 0.427
Bi 0.798 0.187 0.113
Bi 0.700 0.680 0.931
Bi 0.209 0.814 0.888
Bi 0.297 0.186 0.613
Sb 0.695 0.822 0.390
F 0.540 0.379 0.045
F 0.966 0.622 0.458
F 0.920 0.885 0.376
F 0.560 0.105 0.125
F 0.623 0.594 0.313
F 0.881 0.429 0.195
F 0.807 0.523 0.639
F 0.698 0.459 0.850
F 0.737 0.196 0.933
F 0.754 0.812 0.560
F 0.107 0.847 0.723
F 0.407 0.150 0.772
F 0.812 0.690 0.109
F 0.688 0.290 0.390
F 0.141 0.739 0.267
F 0.361 0.268 0.231
F 0.241 0.065 0.973
F 0.264 0.937 0.521
F 0.045 0.219 0.077
F 0.460 0.788 0.415
F 0.014 0.364 0.546
F 0.468 0.630 0.958
F 0.444 0.890 0.869
F 0.062 0.108 0.633
F 0.122 0.572 0.811
F 0.377 0.428 0.692
F 0.299 0.542 0.145
F 0.198 0.460 0.352
F 0.226 0.189 0.432
F 0.271 0.814 0.071
F 0.608 0.854 0.231
F 0.902 0.152 0.275
F 0.314 0.690 0.604
F 0.198 0.311 0.889
F 0.648 0.733 0.767
F 0.832 0.245 0.712
F 0.735 0.059 0.472
F 0.769 0.938 0.023
F 0.541 0.224 0.571
F 0.962 0.783 0.921
Ta has 6 F at 1.83–2.13 Å; Bi has 6 F at 1.95–2.20 Å; Sb has 6 F at 1.85–2.01 Å.
By those neighbours, no two Ta share an anion; the Bi polyhedra share corners with one another and form isolated groups; no two Sb share an anion. All the bonds between cations and anions together form isolated groups.
Volume 15.34 Å³/atom. Energy +15.9 meV/atom above DFT's lowest, where the learned potential had +8.7 above its own lowest of these.
On the final k-mesh, 3×3×3, the largest force is 0.026 eV/Å.
The gap is 2.68 eV, and the smallest direct one 2.72 eV.
The valence top lies at k = (-0.333, -0.333, 0.333) in the calculated cell's axes, and is 99% F p. Its inverse masses along x, y and z are 0.04, 0.13 and 0.13 per electron mass.
The conduction bottom lies at k = (0.000, 0.000, 0.000) in the calculated cell's axes, and is 55% F p, 35% Bi s and 4% F s. Its inverse masses along x, y and z are 0.88, 1.01 and 0.74 per electron mass.
The relaxation and the bands in r²SCAN+rVV10 took 7694 s on 16 CPU cores (AMD EPYC).
In our DFT code, on that code's own k-mesh, r²SCAN without rVV10 gives a gap of 2.70 eV and the hybrid with 38.6% exact exchange 6.62 eV. That share is 1/ε∞, with ε∞ = 2.59 from r²SCAN's linear response for F1-1, since this one's own ε∞ wasn't calculated. Adding the shift gives 6.60 eV.

S209, an ordered state, has 48 atoms in the cell that was calculated.
Relaxed:
P1; a 7.604, b 10.052, c 10.447, α 72.3, β 86.9, γ 71.8
Ta 0.586 0.106 0.733
Bi 0.998 0.249 0.500
Bi 0.996 0.000 0.999
Bi 0.416 0.901 0.263
Bi 0.583 0.601 0.734
Bi 0.002 0.750 0.501
Bi 0.998 0.501 0.002
Sb 0.406 0.393 0.266
F 0.915 0.328 0.072
F 0.085 0.170 0.928
F 0.737 0.117 0.888
F 0.264 0.382 0.114
F 0.102 0.443 0.843
F 0.900 0.056 0.160
F 0.796 0.175 0.625
F 0.205 0.323 0.372
F 0.147 0.543 0.523
F 0.855 0.955 0.480
F 0.865 0.756 0.343
F 0.139 0.743 0.659
F 0.427 0.037 0.853
F 0.566 0.463 0.143
F 0.486 0.108 0.576
F 0.511 0.389 0.424
F 0.766 0.921 0.767
F 0.237 0.581 0.237
F 0.481 0.305 0.718
F 0.528 0.196 0.285
F 0.904 0.831 0.068
F 0.092 0.669 0.934
F 0.736 0.617 0.896
F 0.260 0.883 0.105
F 0.101 0.941 0.840
F 0.899 0.556 0.163
F 0.800 0.681 0.630
F 0.203 0.820 0.372
F 0.156 0.045 0.525
F 0.846 0.455 0.475
F 0.874 0.250 0.340
F 0.130 0.250 0.656
F 0.429 0.516 0.872
F 0.566 0.988 0.123
F 0.484 0.607 0.562
F 0.519 0.895 0.434
F 0.777 0.409 0.764
F 0.224 0.092 0.237
F 0.458 0.808 0.720
F 0.546 0.695 0.277
Ta has 6 F at 1.83–2.09 Å; Bi has 6 F at 1.96–2.19 Å; Sb has 6 F at 1.86–2.02 Å.
By those neighbours, no two Ta share an anion; the Bi polyhedra share corners with one another and form isolated groups; no two Sb share an anion. All the bonds between cations and anions together form chains.
Volume 15.03 Å³/atom. Energy +16.9 meV/atom above DFT's lowest, where the learned potential had +12.4 above its own lowest of these.
On the final k-mesh, 3×3×3, the largest force is 0.026 eV/Å.
The gap is 2.51 eV, and the smallest direct one 2.52 eV.
The valence top lies at k = (0.333, 0.000, 0.333) in the calculated cell's axes, and is 99% F p. Its inverse masses along x, y and z are 0.04, 0.13 and 0.03 per electron mass.
The conduction bottom lies at k = (0.000, 0.000, 0.000) in the calculated cell's axes, and is 56% F p, 35% Bi s and 4% F s. Its inverse masses along x, y and z are 0.87, 0.63 and 0.81 per electron mass.
The relaxation and the bands in r²SCAN+rVV10 took 12644 s on 16 CPU cores (AMD EPYC).
In our DFT code, on that code's own k-mesh, r²SCAN without rVV10 gives a gap of 2.53 eV and the hybrid with 38.6% exact exchange 6.33 eV. That share is 1/ε∞, with ε∞ = 2.59 from r²SCAN's linear response for F1-1, since this one's own ε∞ wasn't calculated. Adding the shift gives 6.31 eV.

S45, an ordered state, has 48 atoms in the cell that was calculated.
Its relaxation, from the learned potential's structure, with the volume in Å³/atom, the pressure in GPa, the largest force in eV/Å and the energy in meV/atom above the last step's:
14.193 +3.57 0.776 +8.53
13.911 +4.00 0.794 +8.01
13.770 +0.19 0.111 +1.02
13.790 -0.23 0.080 +0.35
13.803 -0.06 0.059 +0.32
13.769 +0.05 0.045 +0.11
13.741 -0.01 0.055 +0.17
13.741 -0.06 0.028 0.00
Relaxed:
P1; a 7.394, b 7.399, c 12.578, α 78.4, β 78.4, γ 85.1
Ta 0.545 0.268 0.364
Bi 0.458 0.732 0.633
Bi 0.766 0.541 0.871
Bi 0.040 0.765 0.369
Bi 0.731 0.960 0.130
Bi 0.959 0.232 0.633
Bi 0.268 0.041 0.870
Sb 0.236 0.459 0.140
F 0.979 0.058 0.101
F 0.438 0.039 0.390
F 0.519 0.443 0.898
F 0.060 0.479 0.601
F 0.591 0.667 0.492
F 0.334 0.909 0.009
F 0.903 0.839 0.506
F 0.166 0.580 0.009
F 0.217 0.829 0.596
F 0.173 0.284 0.903
F 0.281 0.668 0.405
F 0.325 0.234 0.099
F 0.696 0.647 0.707
F 0.854 0.304 0.794
F 0.806 0.850 0.292
F 0.649 0.193 0.210
F 0.374 0.485 0.702
F 0.013 0.625 0.799
F 0.126 0.009 0.295
F 0.486 0.875 0.203
F 0.470 0.558 0.101
F 0.939 0.518 0.401
F 0.020 0.942 0.900
F 0.556 0.981 0.600
F 0.093 0.169 0.493
F 0.832 0.406 0.009
F 0.422 0.333 0.493
F 0.662 0.098 0.993
F 0.717 0.328 0.597
F 0.671 0.785 0.903
F 0.766 0.179 0.403
F 0.827 0.719 0.094
F 0.197 0.145 0.707
F 0.352 0.803 0.794
F 0.314 0.357 0.287
F 0.153 0.683 0.208
F 0.874 0.986 0.704
F 0.514 0.124 0.796
F 0.622 0.500 0.290
F 0.005 0.373 0.207
Ta has 6 F at 1.83–2.12 Å; Bi has 6 F at 1.95–2.22 Å; Sb has 6 F at 1.86–2.03 Å.
By those neighbours, no two Ta share an anion; the Bi polyhedra share corners with one another and form isolated groups and chains; no two Sb share an anion. All the bonds between cations and anions together form chains.

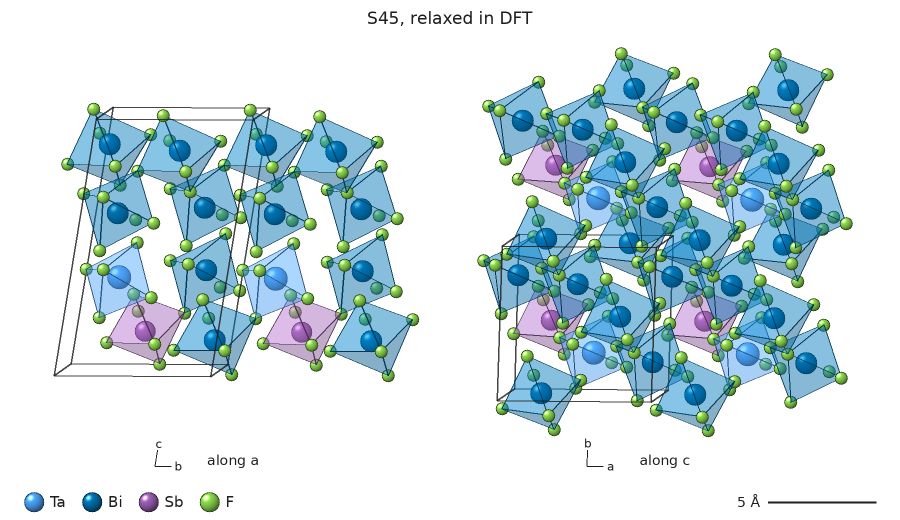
S45, relaxed in DFT, seen along a (left) and along c (right), with its conventional cell outlined. Polyhedra are drawn round Ta, Bi and Sb.

Volume 13.74 Å³/atom. Energy +1.9 meV/atom above DFT's lowest, where the learned potential had +3.3 above its own lowest of these.
On the final k-mesh, 3×3×2, the largest force is 0.024 eV/Å.
The gap is 2.68 eV, and direct.
The valence top lies at k = (0.000, 0.000, 0.000) in the calculated cell's axes, and is 98% F p. Its inverse masses along x, y and z are 0.22, 0.08 and 0.03 per electron mass.
The conduction bottom lies at k = (0.000, 0.000, 0.000) in the calculated cell's axes, and is 56% F p, 35% Bi s and 4% F s. Its inverse masses along x, y and z are 0.99, 0.99 and 0.81 per electron mass.
The relaxation and the bands in r²SCAN+rVV10 took 3053 s on 16 CPU cores (AMD EPYC).
In our DFT code, on that code's own k-mesh, r²SCAN without rVV10 gives a gap of 2.71 eV and the hybrid with 38.6% exact exchange 6.64 eV. That share is 1/ε∞, with ε∞ = 2.59 from r²SCAN's linear response for F1-1, since this one's own ε∞ wasn't calculated. Adding the shift gives 6.61 eV.
The density of states per eV and atom, smeared by 0.1 eV, against the energy in eV from the valence top. An orbital's share counts only what lies in the atoms' spheres. Energies with no states are left out. Columns: total, F p, Ta d, Bi s, Bi p.
-8.0: 0.15 0.05 0.00 0.07 0.00
-7.8: 0.12 0.04 0.00 0.06 0.00
-7.6: 0.23 0.07 0.00 0.11 0.00
-7.4: 0.15 0.04 0.00 0.07 0.00
-7.2: 0.15 0.04 0.00 0.08 0.00
-7.0: 0.06 0.02 0.00 0.02 0.00
-6.8: 0.17 0.07 0.00 0.01 0.00
-6.6: 0.02 0.01 0.00 0.00 0.00
-4.8: 0.01 0.01 0.00 0.00 0.00
-4.6: 0.15 0.10 0.01 0.00 0.00
-4.4: 0.11 0.07 0.01 0.00 0.00
-4.2: 0.36 0.24 0.01 0.00 0.03
-4.0: 0.55 0.36 0.00 0.01 0.06
-3.8: 0.47 0.31 0.00 0.01 0.06
-3.6: 0.21 0.14 0.00 0.00 0.01
-3.4: 0.53 0.35 0.02 0.00 0.05
-3.2: 0.83 0.56 0.04 0.00 0.07
-3.0: 0.65 0.45 0.02 0.00 0.05
-2.8: 0.83 0.58 0.02 0.00 0.05
-2.6: 0.74 0.52 0.01 0.00 0.05
-2.4: 0.31 0.23 0.00 0.00 0.01
-2.2: 0.68 0.51 0.00 0.00 0.01
-2.0: 0.85 0.64 0.00 0.00 0.01
-1.8: 0.94 0.72 0.00 0.00 0.01
-1.6: 1.10 0.86 0.00 0.00 0.01
-1.4: 1.30 1.03 0.00 0.00 0.01
-1.2: 1.51 1.20 0.00 0.00 0.01
-1.0: 1.81 1.46 0.00 0.00 0.01
-0.8: 1.95 1.59 0.00 0.00 0.01
-0.6: 2.13 1.77 0.00 0.00 0.00
-0.4: 2.48 2.09 0.00 0.00 0.00
-0.2: 2.28 1.93 0.00 0.00 0.00
0.0: 0.72 0.62 0.00 0.00 0.00
0.2: 0.03 0.02 0.00 0.00 0.00
2.6: 0.01 0.00 0.00 0.00 0.00
2.8: 0.03 0.02 0.00 0.01 0.00
3.0: 0.12 0.07 0.00 0.04 0.00
3.2: 0.20 0.12 0.00 0.07 0.00
3.4: 0.18 0.10 0.00 0.06 0.00
3.6: 0.10 0.06 0.00 0.04 0.00
3.8: 0.24 0.14 0.00 0.09 0.00
4.0: 0.23 0.14 0.00 0.09 0.00
4.2: 0.14 0.08 0.00 0.06 0.00
4.4: 0.01 0.00 0.00 0.00 0.00
6.2: 0.04 0.02 0.00 0.00 0.00
6.4: 0.21 0.07 0.04 0.00 0.00
6.6: 0.16 0.03 0.10 0.00 0.00
6.8: 0.04 0.01 0.02 0.00 0.00
7.0: 0.26 0.05 0.18 0.00 0.00
7.2: 0.12 0.02 0.08 0.00 0.00
9.2: 0.01 0.00 0.00 0.00 0.00
9.4: 0.11 0.02 0.00 0.00 0.04
9.6: 0.29 0.05 0.00 0.00 0.11
9.8: 0.41 0.07 0.01 0.00 0.16
10.0: 0.34 0.06 0.04 0.00 0.11
10.2: 0.23 0.04 0.02 0.00 0.07
10.4: 0.18 0.03 0.01 0.00 0.05
10.6: 0.26 0.05 0.02 0.00 0.07
10.8: 0.38 0.07 0.01 0.00 0.12
11.0: 0.47 0.09 0.01 0.00 0.17
11.2: 0.48 0.10 0.01 0.00 0.18
11.4: 0.45 0.09 0.02 0.00 0.16
11.6: 0.34 0.07 0.03 0.00 0.11
11.8: 0.25 0.05 0.03 0.00 0.07
12.0: 0.22 0.05 0.03 0.00 0.03
12.2: 0.17 0.03 0.01 0.00 0.02
12.4: 0.17 0.03 0.01 0.00 0.01
12.6: 0.09 0.02 0.00 0.00 0.01
12.8: 0.14 0.02 0.00 0.00 0.01
13.0: 0.03 0.01 0.00 0.00 0.00
13.4: 0.02 0.00 0.00 0.00 0.00
13.6: 0.11 0.01 0.00 0.01 0.01
13.8: 0.12 0.01 0.00 0.01 0.01
14.0: 0.10 0.01 0.00 0.00 0.01

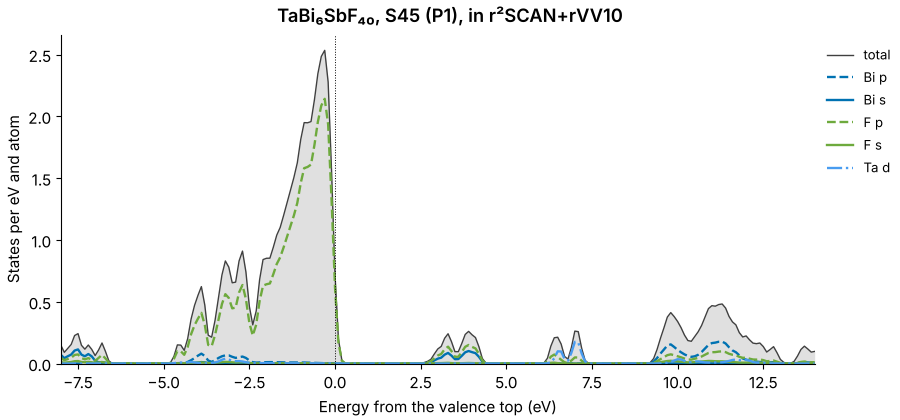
Density of states of S45, smeared by 0.1 eV. The gap on the k-mesh is 2.68 eV. The valence top has most weight on F p, and the conduction bottom on F p. No bands along a path were calculated for this cell of 48 atoms.

S53, an ordered state of polymorph S45, has 48 atoms in the cell that was calculated.
Relaxed:
P1; a 7.392, b 7.399, c 12.272, α 83.2, β 83.1, γ 85.1
Ta 0.146 0.672 0.069
Bi 0.596 0.572 0.333
Bi 0.074 0.095 0.836
Bi 0.169 0.643 0.570
Bi 0.644 0.170 0.072
Bi 0.570 0.597 0.835
Bi 0.671 0.146 0.572
Sb 0.091 0.065 0.341
F 0.957 0.597 0.498
F 0.034 0.196 0.209
F 0.781 0.646 0.906
F 0.997 0.355 0.798
F 0.144 0.268 0.404
F 0.856 0.496 0.298
F 0.103 0.478 0.994
F 0.706 0.531 0.696
F 0.904 0.740 0.107
F 0.623 0.418 0.494
F 0.202 0.542 0.198
F 0.116 0.823 0.914
F 0.920 0.123 0.997
F 0.014 0.847 0.306
F 0.248 0.384 0.605
F 0.733 0.400 0.103
F 0.320 0.618 0.408
F 0.340 0.512 0.801
F 0.032 0.712 0.708
F 0.904 0.231 0.600
F 0.465 0.097 0.497
F 0.530 0.708 0.194
F 0.284 0.145 0.907
F 0.494 0.856 0.797
F 0.641 0.782 0.406
F 0.336 0.996 0.300
F 0.599 0.960 0.999
F 0.210 0.030 0.696
F 0.386 0.251 0.107
F 0.120 0.923 0.491
F 0.707 0.030 0.210
F 0.619 0.324 0.911
F 0.411 0.627 0.993
F 0.510 0.341 0.302
F 0.749 0.886 0.605
F 0.233 0.892 0.094
F 0.833 0.115 0.409
F 0.841 0.014 0.803
F 0.534 0.210 0.711
F 0.400 0.732 0.599
Ta has 6 F at 1.83–2.12 Å; Bi has 6 F at 1.95–2.23 Å; Sb has 6 F at 1.86–2.03 Å.
By those neighbours, no two Ta share an anion; the Bi polyhedra share corners with one another and form isolated groups; no two Sb share an anion. All the bonds between cations and anions together form chains.
Volume 13.75 Å³/atom. Energy +2.0 meV/atom above DFT's lowest, where the learned potential had +3.6 above its own lowest of these.
On the final k-mesh, 3×3×2, the largest force is 0.033 eV/Å.
The gap is 2.76 eV, and direct.
The valence top lies at k = (0.000, 0.000, 0.000) in the calculated cell's axes, and is 97% F p. Its inverse masses along x, y and z are 0.19, 0.19 and 0.04 per electron mass.
The conduction bottom lies at k = (0.000, 0.000, 0.000) in the calculated cell's axes, and is 55% F p, 35% Bi s and 4% F s. Its inverse masses along x, y and z are 0.94, 0.95 and 0.90 per electron mass.
The relaxation and the bands in r²SCAN+rVV10 took 3827 s on 16 CPU cores (AMD EPYC).
In our DFT code, on that code's own k-mesh, r²SCAN without rVV10 gives a gap of 2.78 eV and the hybrid with 38.6% exact exchange 6.69 eV. That share is 1/ε∞, with ε∞ = 2.59 from r²SCAN's linear response for F1-1, since this one's own ε∞ wasn't calculated. Adding the shift gives 6.67 eV.

S54, an ordered state, has 48 atoms in the cell that was calculated.
Relaxed:
P2; a 4.960, b 14.197, c 9.438, α 90.0, β 99.5, γ 90.0
Ta 1c 0.500 0.480 0.000
Bi 2e 0.752 0.981 0.251
Bi 2e 0.746 0.257 0.752
Bi 1b 0.000 0.483 0.500
Bi 1d 0.500 0.753 0.500
Sb 1a 0.000 0.761 0.000
F 2e 0.120 0.866 0.881
F 2e 0.875 0.369 0.626
F 2e 0.105 0.271 0.873
F 2e 0.887 0.167 0.623
F 2e 0.642 0.465 0.378
F 2e 0.622 0.370 0.877
F 2e 0.841 0.459 0.114
F 2e 0.389 0.275 0.629
F 2e 0.099 0.067 0.879
F 2e 0.600 0.167 0.878
F 2e 0.129 0.674 0.880
F 2e 0.890 0.961 0.629
F 2e 0.340 0.774 0.116
F 2e 0.857 0.570 0.630
F 2e 0.624 0.564 0.879
F 2e 0.625 0.867 0.373
F 2e 0.610 0.070 0.380
F 2e 0.645 0.665 0.370
F 2e 0.396 0.963 0.127
F 2e 0.857 0.772 0.621
Ta has 6 F at 1.83–2.09 Å; Bi has 6 F at 1.96–2.21 Å; Sb has 6 F at 1.86–2.02 Å.
By those neighbours, no two Ta share an anion; the Bi polyhedra share corners with one another and form isolated groups; no two Sb share an anion. All the bonds between cations and anions together form chains.
Volume 13.66 Å³/atom. Energy +2.7 meV/atom above DFT's lowest, where the learned potential had +3.8 above its own lowest of these.
On the final k-mesh, 5×3×2, the largest force is 0.024 eV/Å.
The gap is 2.52 eV, and direct.
The valence top lies at k = (0.000, 0.000, 0.000) in the calculated cell's axes, and is 97% F p. Its inverse masses along x, y and z are 0.19, 0.08 and 0.55 per electron mass.
The conduction bottom lies at k = (0.000, 0.000, 0.000) in the calculated cell's axes, and is 55% F p, 33% Bi s and 5% F s. Its inverse masses along x, y and z are 0.98, 0.76 and 1.06 per electron mass.
The relaxation and the bands in r²SCAN+rVV10 took 5884 s on 16 CPU cores (Intel(R) Xeon(R) Processor @ 2.80GHz).
In our DFT code, on that code's own k-mesh, r²SCAN without rVV10 gives a gap of 2.54 eV and the hybrid with 38.6% exact exchange 6.39 eV. That share is 1/ε∞, with ε∞ = 2.59 from r²SCAN's linear response for F1-1, since this one's own ε∞ wasn't calculated. Adding the shift gives 6.37 eV.

S59, an ordered state, has 48 atoms in the cell that was calculated.
Relaxed:
P1; a 4.952, b 9.435, c 14.484, α 79.8, β 83.5, γ 80.5
Ta 0.946 0.610 0.757
Bi 0.643 0.306 0.980
Bi 0.073 0.236 0.255
Bi 0.760 0.930 0.483
Bi 0.449 0.112 0.753
Bi 0.137 0.804 0.979
Bi 0.570 0.737 0.254
Sb 0.269 0.431 0.475
F 0.297 0.957 0.866
F 0.914 0.086 0.369
F 0.713 0.355 0.272
F 0.954 0.128 0.167
F 0.127 0.817 0.465
F 0.176 0.337 0.370
F 0.928 0.548 0.462
F 0.426 0.110 0.275
F 0.769 0.410 0.069
F 0.539 0.210 0.867
F 0.243 0.388 0.168
F 0.347 0.998 0.664
F 0.500 0.685 0.964
F 0.288 0.432 0.965
F 0.082 0.226 0.770
F 0.805 0.988 0.771
F 0.966 0.656 0.069
F 0.599 0.271 0.666
F 0.615 0.771 0.571
F 0.863 0.043 0.571
F 0.799 0.460 0.866
F 0.411 0.577 0.369
F 0.206 0.852 0.275
F 0.443 0.629 0.168
F 0.615 0.321 0.461
F 0.669 0.830 0.369
F 0.404 0.053 0.463
F 0.921 0.609 0.272
F 0.259 0.909 0.069
F 0.040 0.707 0.866
F 0.735 0.889 0.167
F 0.849 0.508 0.673
F 0.004 0.187 0.961
F 0.785 0.932 0.962
F 0.599 0.718 0.777
F 0.285 0.493 0.777
F 0.477 0.156 0.070
F 0.084 0.754 0.671
F 0.129 0.285 0.562
F 0.365 0.535 0.560
Ta has 6 F at 1.83–2.09 Å; Bi has 6 F at 1.96–2.20 Å; Sb has 6 F at 1.86–2.02 Å.
By those neighbours, no two Ta share an anion; the Bi polyhedra share corners with one another and form isolated groups; no two Sb share an anion. All the bonds between cations and anions together form chains.
Volume 13.63 Å³/atom. Energy +2.9 meV/atom above DFT's lowest, where the learned potential had +4.1 above its own lowest of these.
On the final k-mesh, 5×3×2, the largest force is 0.028 eV/Å.
The gap is 2.52 eV, and direct to within 0.005 eV.
The valence top lies at k = (0.000, 0.000, 0.500) in the calculated cell's axes, and is 97% F p. Its inverse masses along x, y and z are 0.17, 0.48 and 0.05 per electron mass.
The conduction bottom lies at k = (0.000, 0.000, 0.000) in the calculated cell's axes, and is 55% F p, 33% Bi s and 5% F s. Its inverse masses along x, y and z are 0.97, 1.07 and 0.70 per electron mass.
The relaxation and the bands in r²SCAN+rVV10 took 3917 s on 16 CPU cores (AMD EPYC).
In our DFT code, on that code's own k-mesh, r²SCAN without rVV10 gives a gap of 2.54 eV and the hybrid with 38.6% exact exchange 6.39 eV. That share is 1/ε∞, with ε∞ = 2.59 from r²SCAN's linear response for F1-1, since this one's own ε∞ wasn't calculated. Adding the shift gives 6.37 eV.

S62, an ordered state, has 48 atoms in the cell that was calculated.
Relaxed:
P2; a 4.948, b 14.193, c 9.433, α 90.0, β 99.5, γ 90.0
Ta 1d 0.500 0.142 0.500
Bi 2e 0.246 0.864 0.249
Bi 2e 0.745 0.365 0.251
Bi 1a 0.000 0.138 0.000
Bi 1c 0.500 0.635 0.000
Sb 1b 0.000 0.644 0.500
F 2e 0.883 0.845 0.132
F 2e 0.655 0.658 0.388
F 2e 0.109 0.350 0.368
F 2e 0.843 0.161 0.613
F 2e 0.125 0.952 0.386
F 2e 0.866 0.454 0.115
F 2e 0.876 0.050 0.137
F 2e 0.377 0.250 0.623
F 2e 0.607 0.847 0.368
F 2e 0.115 0.558 0.373
F 2e 0.373 0.750 0.126
F 2e 0.386 0.345 0.131
F 2e 0.882 0.750 0.620
F 2e 0.618 0.453 0.386
F 2e 0.616 0.056 0.377
F 2e 0.138 0.655 0.883
F 2e 0.362 0.154 0.119
F 2e 0.875 0.252 0.125
F 2e 0.622 0.549 0.860
F 2e 0.367 0.953 0.114
Ta has 6 F at 1.84–2.08 Å; Bi has 6 F at 1.96–2.19 Å; Sb has 6 F at 1.86–2.02 Å.
By those neighbours, no two Ta share an anion; the Bi polyhedra share corners with one another and form isolated groups; no two Sb share an anion. All the bonds between cations and anions together form chains.
Volume 13.61 Å³/atom. Energy +3.2 meV/atom above DFT's lowest, where the learned potential had +4.4 above its own lowest of these.
On the final k-mesh, 5×3×2, the largest force is 0.031 eV/Å.
The gap is 2.47 eV, and direct.
The valence top lies at k = (0.000, 0.000, 0.000) in the calculated cell's axes, and is 97% F p. Its inverse masses along x, y and z are 0.21, 0.04 and 0.48 per electron mass.
The conduction bottom lies at k = (0.000, 0.000, 0.000) in the calculated cell's axes, and is 55% F p, 33% Bi s and 5% F s. Its inverse masses along x, y and z are 0.95, 0.73 and 1.05 per electron mass.
The relaxation and the bands in r²SCAN+rVV10 took 3999 s on 16 CPU cores (AMD EPYC).
In our DFT code, on that code's own k-mesh, r²SCAN without rVV10 gives a gap of 2.49 eV and the hybrid with 38.6% exact exchange 6.33 eV. That share is 1/ε∞, with ε∞ = 2.59 from r²SCAN's linear response for F1-1, since this one's own ε∞ wasn't calculated. Adding the shift gives 6.31 eV.

S67, an ordered state, has 48 atoms in the cell that was calculated.
Relaxed:
P2; a 4.938, b 14.203, c 9.442, α 90.0, β 99.6, γ 90.0
Ta 1a 0.000 0.861 0.000
Bi 2e 0.747 0.140 0.750
Bi 1c 0.500 0.369 0.000
Bi 2e 0.249 0.639 0.751
Bi 1d 0.500 0.866 0.500
Sb 1b 0.000 0.360 0.500
F 2e 0.345 0.842 0.112
F 2e 0.611 0.655 0.871
F 2e 0.137 0.348 0.882
F 2e 0.387 0.157 0.628
F 2e 0.115 0.946 0.877
F 2e 0.376 0.454 0.140
F 2e 0.374 0.052 0.114
F 2e 0.879 0.254 0.620
F 2e 0.126 0.549 0.884
F 2e 0.376 0.553 0.614
F 2e 0.878 0.752 0.122
F 2e 0.112 0.157 0.867
F 2e 0.886 0.657 0.632
F 2e 0.374 0.753 0.626
F 2e 0.624 0.253 0.873
F 2e 0.863 0.849 0.619
F 2e 0.656 0.346 0.386
F 2e 0.377 0.954 0.637
F 2e 0.882 0.446 0.625
F 2e 0.876 0.052 0.616
Ta has 6 F at 1.83–2.08 Å; Bi has 6 F at 1.96–2.20 Å; Sb has 6 F at 1.86–2.02 Å.
By those neighbours, no two Ta share an anion; the Bi polyhedra share corners with one another and form isolated groups; no two Sb share an anion. All the bonds between cations and anions together form chains.
Volume 13.60 Å³/atom. Energy +3.4 meV/atom above DFT's lowest, where the learned potential had +4.5 above its own lowest of these.
On the final k-mesh, 5×3×2, the largest force is 0.026 eV/Å.
The gap is 2.48 eV, and direct.
The valence top lies at k = (0.000, 0.000, 0.000) in the calculated cell's axes, and is 97% F p. Its inverse masses along x, y and z are 0.19, 0.47 and 0.06 per electron mass.
The conduction bottom lies at k = (0.000, 0.000, 0.000) in the calculated cell's axes, and is 55% F p, 33% Bi s and 5% F s. Its inverse masses along x, y and z are 0.94, 1.08 and 0.69 per electron mass.
The relaxation and the bands in r²SCAN+rVV10 took 3397 s on 16 CPU cores (AMD EPYC).
In our DFT code, on that code's own k-mesh, r²SCAN without rVV10 gives a gap of 2.50 eV and the hybrid with 38.6% exact exchange 6.35 eV. That share is 1/ε∞, with ε∞ = 2.59 from r²SCAN's linear response for F1-1, since this one's own ε∞ wasn't calculated. Adding the shift gives 6.33 eV.

S79, an ordered state, has 48 atoms in the cell that was calculated.
Relaxed:
P1; a 8.552, b 8.563, c 10.883, α 85.1, β 82.7, γ 67.4
Ta 0.522 0.424 0.025
Bi 0.855 0.562 0.592
Bi 0.106 0.004 0.023
Bi 0.624 0.937 0.908
Bi 0.471 0.995 0.361
Bi 0.951 0.069 0.475
Bi 0.374 0.492 0.476
Sb 0.024 0.488 0.136
F 0.089 0.250 0.083
F 0.114 0.512 0.524
F 0.615 0.435 0.416
F 0.174 0.780 0.953
F 0.071 0.130 0.864
F 0.296 0.572 0.312
F 0.627 0.556 0.644
F 0.994 0.705 0.178
F 0.428 0.479 0.875
F 0.561 0.318 0.181
F 0.468 0.640 0.074
F 0.743 0.379 0.960
F 0.644 0.715 0.853
F 0.954 0.439 0.741
F 0.991 0.552 0.970
F 0.387 0.106 0.204
F 0.492 0.770 0.314
F 0.271 0.440 0.086
F 0.834 0.786 0.646
F 0.551 0.182 0.980
F 0.308 0.719 0.542
F 0.864 0.065 0.084
F 0.364 0.984 0.976
F 0.394 0.248 0.421
F 0.504 0.926 0.536
F 0.672 0.849 0.077
F 0.184 0.920 0.187
F 0.403 0.376 0.639
F 0.906 0.178 0.311
F 0.034 0.006 0.638
F 0.711 0.125 0.543
F 0.016 0.838 0.419
F 0.093 0.389 0.289
F 0.703 0.988 0.315
F 0.524 0.064 0.761
F 0.803 0.649 0.423
F 0.930 0.316 0.522
F 0.854 0.939 0.860
F 0.207 0.054 0.419
F 0.800 0.502 0.177
Ta has 6 F at 1.83–2.12 Å; Bi has 6 F at 1.95–2.21 Å; Sb has 6 F at 1.86–2.01 Å.
By those neighbours, no two Ta share an anion; the Bi polyhedra share corners with one another and form isolated groups; no two Sb share an anion. All the bonds between cations and anions together form isolated groups.
Volume 15.20 Å³/atom. Energy +12.6 meV/atom above DFT's lowest, where the learned potential had +6.7 above its own lowest of these.
On the final k-mesh, 3×3×2, the largest force is 0.015 eV/Å.
The gap is 2.69 eV, and direct to within 0.005 eV.
The valence top lies at k = (0.333, 0.333, 0.000) in the calculated cell's axes, and is 98% F p. Its inverse masses along x, y and z are 0.00, 0.06 and 0.01 per electron mass.
The conduction bottom lies at k = (0.000, 0.000, 0.000) in the calculated cell's axes, and is 55% F p, 35% Bi s and 4% F s. Its inverse masses along x, y and z are 0.91, 0.88 and 0.70 per electron mass.
The relaxation and the bands in r²SCAN+rVV10 took 5203 s on 16 CPU cores (AMD EPYC).
In our DFT code, on that code's own k-mesh, r²SCAN without rVV10 gives a gap of 2.70 eV and the hybrid with 38.6% exact exchange 6.63 eV. That share is 1/ε∞, with ε∞ = 2.59 from r²SCAN's linear response for F1-1, since this one's own ε∞ wasn't calculated. Adding the shift gives 6.62 eV.

S81, an ordered state of polymorph S82, has 48 atoms in the cell that was calculated.
Relaxed:
P1; a 7.562, b 9.829, c 9.829, α 79.4, β 73.0, γ 73.0
Ta 0.500 0.001 0.000
Bi 0.499 0.500 0.500
Bi 0.004 0.247 0.248
Bi 0.504 0.997 0.498
Bi 0.996 0.753 0.753
Bi 0.495 0.503 0.002
Bi 0.000 0.251 0.750
Sb 0.999 0.749 0.250
F 0.446 0.329 0.125
F 0.954 0.076 0.873
F 0.049 0.424 0.627
F 0.560 0.168 0.372
F 0.451 0.326 0.623
F 0.957 0.073 0.370
F 0.054 0.420 0.125
F 0.552 0.167 0.886
F 0.246 0.626 0.627
F 0.738 0.883 0.882
F 0.254 0.126 0.622
F 0.748 0.378 0.877
F 0.048 0.914 0.136
F 0.655 0.021 0.620
F 0.951 0.583 0.364
F 0.346 0.480 0.878
F 0.857 0.223 0.122
F 0.351 0.473 0.377
F 0.156 0.269 0.370
F 0.638 0.021 0.122
F 0.452 0.825 0.622
F 0.139 0.769 0.371
F 0.859 0.729 0.131
F 0.544 0.677 0.879
F 0.451 0.834 0.113
F 0.941 0.582 0.878
F 0.048 0.925 0.628
F 0.548 0.673 0.377
F 0.262 0.118 0.117
F 0.753 0.373 0.374
F 0.236 0.631 0.131
F 0.762 0.866 0.371
F 0.148 0.277 0.874
F 0.642 0.527 0.128
F 0.853 0.226 0.625
F 0.356 0.973 0.374
F 0.844 0.729 0.631
F 0.362 0.983 0.877
F 0.143 0.778 0.877
F 0.648 0.524 0.624
Ta has 6 F at 1.87–1.99 Å; Bi has 6 F at 1.96–2.18 Å; Sb has 6 F at 1.86–2.00 Å.
By those neighbours, no two Ta share an anion; the Bi polyhedra share corners with one another and form isolated groups; no two Sb share an anion. All the bonds between cations and anions together form chains.
Volume 13.84 Å³/atom. Energy +6.1 meV/atom above DFT's lowest, where the learned potential had +7.2 above its own lowest of these.
On the final k-mesh, 4×3×3, the largest force is 0.018 eV/Å.
The gap is 2.61 eV, and direct.
The valence top lies at k = (0.000, 0.000, 0.000) in the calculated cell's axes, and is 100% F p. Its inverse masses along x, y and z are 0.03, 0.01 and 0.04 per electron mass.
The conduction bottom lies at k = (0.000, 0.000, 0.000) in the calculated cell's axes, and is 56% F p, 34% Bi s, 5% F s and 3% Bi d. Its inverse masses along x, y and z are 0.97, 0.93 and 0.92 per electron mass.
The relaxation and the bands in r²SCAN+rVV10 took 11202 s on 16 CPU cores (AMD EPYC).
In our DFT code, on that code's own k-mesh, r²SCAN without rVV10 gives a gap of 2.63 eV and the hybrid with 38.6% exact exchange 6.53 eV. That share is 1/ε∞, with ε∞ = 2.59 from r²SCAN's linear response for F1-1, since this one's own ε∞ wasn't calculated. Adding the shift gives 6.51 eV.
